# The electronic structure of K2NaCa6Ta6Tl2CuO24, state by state

The nominal charges in K2NaCa6Ta6Tl2CuO24 are K +1, Na +1, Ca +2, Ta +5, Tl +1, Cu +1 and O -2. A search with a learned interatomic potential found its low states, of which a few were chosen to stand for the rest. The states were relaxed in DFT (VASP 6.6.1, r²SCAN+rVV10, PAW, a cutoff of 600 eV, no spin-orbit coupling and no U), keeping their symmetry. They were picked by the potential's energies, as the lowest states of the close polymorphs and of some unlike ones, with samples of the orderings, so some low states are left out. The relaxations used a coarser k-mesh than the final energies and bands. A structure is given by its space group, its conventional cell in Å and degrees, and one atom of each site, with its Wyckoff position and fractional coordinates. Wave vectors and meshes refer to the primitive cell that was calculated, which isn't always the one printed. An atom's neighbours are those within 1.2 times the distance of its nearest, with each distance scaled by the two atoms' covalent radii, and any within the sum of those radii.

F1-1, one ordering of polymorph F1, has 42 atoms in the cell that was calculated.
Its relaxation, from the learned potential's structure, with the volume in Å³/atom, the pressure in GPa, the largest force in eV/Å and the energy in meV/atom above the last step's:
15.914 +0.12 0.383 +0.64
15.598 +1.59 0.393 +1.32
15.828 -0.01 0.014 0.00
Relaxed:
Cm; a 11.018, b 16.248, c 8.133, α 90.0, β 114.1, γ 90.0
K 2a 0.539 0.000 0.858
K 2a 0.951 0.000 0.064
Na 2a 0.392 0.000 0.127
Ca 4b 0.739 0.175 0.222
Ca 4b 0.409 0.180 0.551
Ca 4b 0.575 0.679 0.886
Ta 4b 0.742 0.815 0.722
Ta 4b 0.571 0.688 0.383
Ta 4b 0.406 0.814 0.051
Tl 2a 0.696 0.000 0.514
Tl 2a 0.018 0.000 0.582
Cu 2a 0.223 0.000 0.450
O 4b 0.440 0.606 0.325
O 4b 0.568 0.721 0.150
O 4b 0.582 0.721 0.622
O 4b 0.216 0.109 0.446
O 4b 0.733 0.779 0.484
O 4b 0.747 0.782 0.956
O 4b 0.540 0.894 0.113
O 4b 0.602 0.107 0.655
O 4b 0.878 0.107 0.782
O 4b 0.398 0.779 0.815
O 4b 0.416 0.775 0.290
O 4b 0.269 0.111 0.000
K has 4 O at 2.68–2.77 Å; Na has 4 O at 2.24–2.41 Å; Ca has 6 O at 2.24–2.43 Å; Ta has 6 O at 1.85–2.23 Å; Tl has 2 or 4 O at 2.52–2.87 Å; Cu has 2 O at 1.78 Å.
By those neighbours, no two K share an anion; no two Na share an anion; the Ca polyhedra share edges with one another and form chains; the Ta polyhedra share edges with one another and form chains; no two Tl share an anion; no two Cu share an anion. All the bonds between cations and anions together form a three-dimensional network.

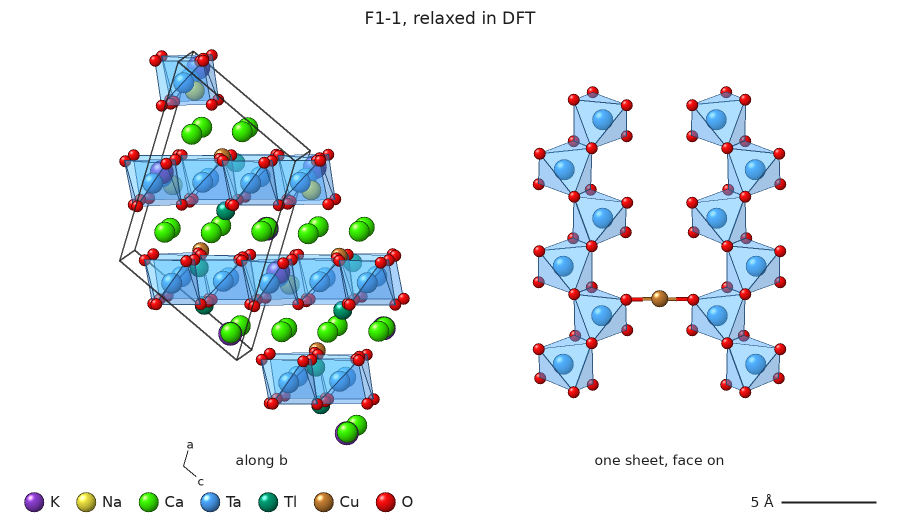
F1-1, relaxed in DFT, seen along b (left) and as one sheet, face on (right), with its conventional cell outlined. Polyhedra are drawn round Ta, and the bonds of K, Na, Ca and Tl are left out.

Volume 15.83 Å³/atom. Energy +9.3 meV/atom above DFT's lowest, where the learned potential had 0.0 above its own lowest of these.
On the final k-mesh, 3×3×3, the largest force is 0.013 eV/Å.
The gap is 3.25 eV, and the smallest direct one 3.27 eV.
The valence top lies at k = (0.000, 0.000, 0.000) in the calculated cell's axes, and is 67% Cu d and 29% O p. Its inverse masses along x, y and z are 0.07, 0.15 and 0.00 per electron mass.
The conduction bottom lies at k = (0.333, 0.333, 0.333) in the calculated cell's axes, and is 42% Tl p, 19% Ta d, 18% O p, 4% Cu p and 4% Cu d. Its inverse masses along x, y and z are 0.69, 0.03 and 0.21 per electron mass.
The relaxation and the bands in r²SCAN+rVV10 took 3411 s on 16 CPU cores (AMD EPYC).
In our DFT code, on that code's own k-mesh, r²SCAN without rVV10 gives a gap of 3.30 eV and the hybrid with 22.5% exact exchange 5.05 eV. That share is 1/ε∞, with ε∞ = 4.44 from r²SCAN's linear response for S98, since this one's own ε∞ wasn't calculated. Adding the shift gives 5.00 eV.
The density of states per eV and atom, smeared by 0.1 eV, against the energy in eV from the valence top. An orbital's share counts only what lies in the atoms' spheres. Energies with no states are left out. Columns: total, O p, Ca d, Cu d, Ta d.
-5.8: 0.11 0.04 0.00 0.01 0.01
-5.6: 0.20 0.08 0.00 0.01 0.02
-5.4: 0.16 0.05 0.00 0.01 0.01
-5.2: 0.05 0.02 0.00 0.00 0.01
-5.0: 0.37 0.16 0.00 0.00 0.04
-4.8: 0.68 0.34 0.01 0.00 0.10
-4.6: 0.89 0.46 0.01 0.00 0.16
-4.4: 0.78 0.40 0.01 0.01 0.13
-4.2: 0.73 0.38 0.01 0.01 0.11
-4.0: 0.58 0.30 0.01 0.01 0.07
-3.8: 0.54 0.28 0.01 0.01 0.06
-3.6: 0.53 0.28 0.01 0.01 0.06
-3.4: 0.58 0.32 0.01 0.02 0.07
-3.2: 0.74 0.41 0.01 0.02 0.08
-3.0: 0.69 0.39 0.01 0.01 0.07
-2.8: 0.87 0.51 0.01 0.01 0.07
-2.6: 0.83 0.49 0.01 0.01 0.06
-2.4: 0.70 0.43 0.01 0.01 0.04
-2.2: 0.79 0.49 0.01 0.01 0.04
-2.0: 0.83 0.54 0.01 0.01 0.03
-1.8: 0.98 0.65 0.01 0.01 0.02
-1.6: 1.12 0.75 0.01 0.02 0.02
-1.4: 1.13 0.78 0.01 0.02 0.01
-1.2: 1.50 1.03 0.02 0.06 0.01
-1.0: 1.13 0.63 0.01 0.24 0.01
-0.8: 0.44 0.17 0.00 0.15 0.00
-0.6: 0.14 0.07 0.00 0.01 0.00
-0.4: 0.11 0.02 0.00 0.04 0.00
-0.2: 0.33 0.07 0.00 0.17 0.00
0.0: 0.26 0.07 0.00 0.16 0.00
0.2: 0.02 0.00 0.00 0.01 0.00
3.2: 0.11 0.01 0.00 0.00 0.01
3.4: 0.12 0.01 0.00 0.01 0.01
3.6: 0.01 0.00 0.00 0.00 0.00
3.8: 0.09 0.01 0.00 0.00 0.02
4.0: 0.28 0.02 0.00 0.01 0.07
4.2: 0.29 0.02 0.01 0.00 0.08
4.4: 0.36 0.03 0.01 0.00 0.13
4.6: 0.54 0.06 0.02 0.00 0.24
4.8: 0.73 0.09 0.03 0.00 0.35
5.0: 1.01 0.15 0.03 0.00 0.50
5.2: 0.82 0.13 0.03 0.00 0.39
5.4: 0.53 0.09 0.02 0.00 0.24
5.6: 0.59 0.10 0.03 0.00 0.25
5.8: 0.46 0.08 0.02 0.00 0.17
6.0: 0.21 0.03 0.01 0.00 0.05
6.2: 0.13 0.01 0.01 0.00 0.02
6.4: 0.24 0.02 0.03 0.00 0.03
6.6: 0.23 0.02 0.04 0.00 0.03
6.8: 0.44 0.03 0.09 0.00 0.04
7.0: 0.62 0.05 0.18 0.00 0.07
7.2: 0.72 0.06 0.26 0.00 0.07
7.4: 0.70 0.05 0.25 0.00 0.07
7.6: 0.61 0.04 0.22 0.00 0.07
7.8: 0.48 0.03 0.18 0.00 0.05
8.0: 0.47 0.03 0.18 0.00 0.04

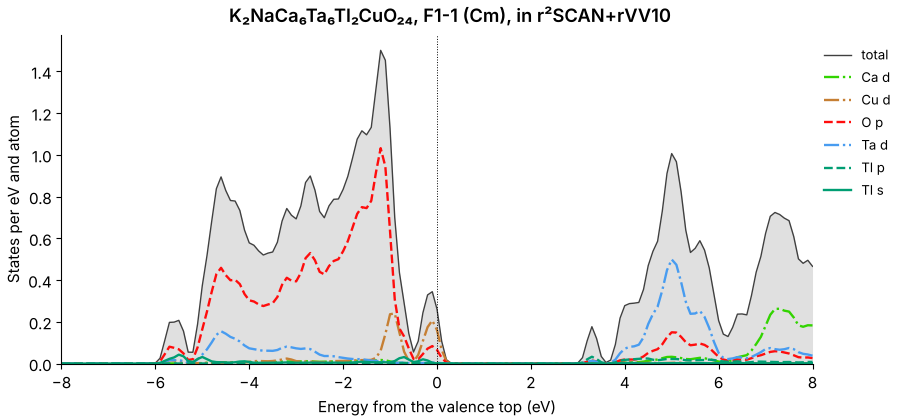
Density of states of F1-1, smeared by 0.1 eV. The gap on the k-mesh is 3.25 eV. The valence top has most weight on Cu d, and the conduction bottom on Tl p. No bands along a path were calculated for this cell of 42 atoms.

F1-19, an ordering of polymorph F1, has 42 atoms in the cell that was calculated.
Its relaxation, from the learned potential's structure, with the volume in Å³/atom, the pressure in GPa, the largest force in eV/Å and the energy in meV/atom above the last step's:
15.908 +0.13 0.334 +0.69
15.592 +1.41 0.334 +1.09
15.798 -0.03 0.025 0.00
Relaxed:
Cm; a 11.016, b 16.231, c 8.138, α 90.0, β 114.2, γ 90.0
K 2a 0.065 0.000 0.931
K 2a 0.989 0.000 0.401
Na 2a 0.282 0.000 0.371
Ca 4b 0.259 0.176 0.785
Ca 4b 0.588 0.178 0.452
Ca 4b 0.423 0.680 0.117
Ta 4b 0.255 0.815 0.285
Ta 4b 0.429 0.688 0.621
Ta 4b 0.592 0.814 0.955
Tl 2a 0.532 0.000 0.154
Tl 2a 0.611 0.000 0.771
Cu 2a 0.773 0.000 0.561
O 4b 0.561 0.608 0.679
O 4b 0.433 0.722 0.856
O 4b 0.416 0.720 0.382
O 4b 0.786 0.110 0.561
O 4b 0.265 0.779 0.522
O 4b 0.247 0.780 0.048
O 4b 0.456 0.894 0.898
O 4b 0.393 0.109 0.342
O 4b 0.119 0.105 0.231
O 4b 0.598 0.780 0.189
O 4b 0.582 0.779 0.716
O 4b 0.729 0.107 0.012
K has 4 O at 2.69–2.92 Å; Na has 4 O at 2.21–2.40 Å; Ca has 6 O at 2.26–2.45 Å; Ta has 6 O at 1.86–2.23 Å; Tl has 2 or 4 O at 2.54–2.90 Å; Cu has 2 O at 1.78 Å.
By those neighbours, the K polyhedra share edges with one another and form chains; no two Na share an anion; the Ca polyhedra share edges with one another and form chains; the Ta polyhedra share edges with one another and form chains; the Tl polyhedra share edges with one another and form isolated groups; no two Cu share an anion. All the bonds between cations and anions together form a three-dimensional network.

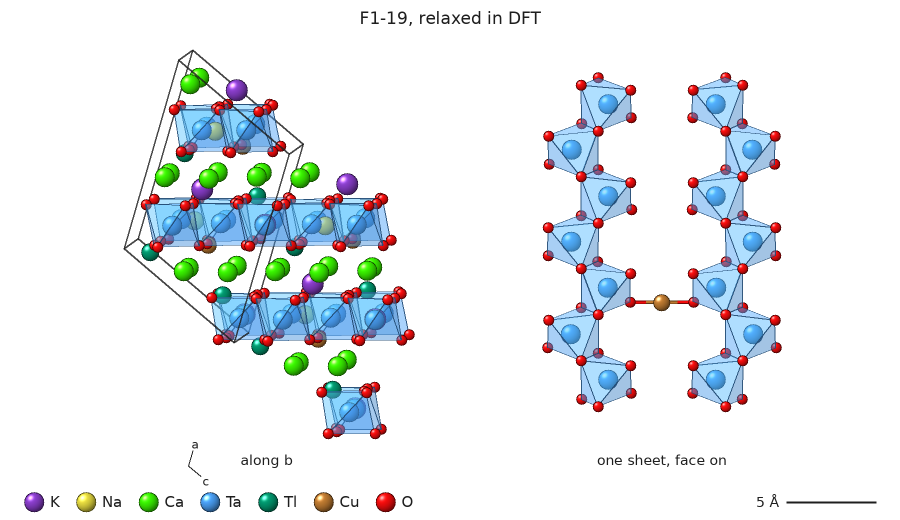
F1-19, relaxed in DFT, seen along b (left) and as one sheet, face on (right), with its conventional cell outlined. Polyhedra are drawn round Ta, and the bonds of K, Na, Ca and Tl are left out.

Volume 15.80 Å³/atom. Energy +10.8 meV/atom above DFT's lowest, where the learned potential had +2.3 above its own lowest of these.
On the final k-mesh, 3×3×3, the largest force is 0.026 eV/Å.
The gap is 3.40 eV, and the smallest direct one 3.42 eV.
The valence top lies at k = (0.333, 0.333, 0.333) in the calculated cell's axes, and is 46% Cu d, 22% O p, 17% Tl s and 9% Cu s. Its inverse masses along x, y and z are 0.08, 0.06 and 0.32 per electron mass.
The conduction bottom lies at k = (-0.333, 0.333, 0.333) in the calculated cell's axes, and is 28% Tl p, 19% Ta d, 16% O p, 9% K s and 8% Cu d. Its inverse masses along x, y and z are 0.39, 0.25 and 0.24 per electron mass.
The relaxation and the bands in r²SCAN+rVV10 took 5395 s on 16 CPU cores (Intel(R) Xeon(R) Processor).
In our DFT code, on that code's own k-mesh, r²SCAN without rVV10 gives a gap of 3.47 eV and the hybrid with 22.5% exact exchange 5.01 eV. That share is 1/ε∞, with ε∞ = 4.44 from r²SCAN's linear response for S98, since this one's own ε∞ wasn't calculated. Adding the shift gives 4.93 eV.
The density of states per eV and atom, smeared by 0.1 eV, against the energy in eV from the valence top. An orbital's share counts only what lies in the atoms' spheres. Energies with no states are left out. Columns: total, O p, Ca d, Cu d, Ta d.
-6.0: 0.01 0.01 0.00 0.00 0.00
-5.8: 0.17 0.08 0.00 0.02 0.02
-5.6: 0.10 0.04 0.00 0.01 0.01
-5.4: 0.18 0.06 0.00 0.01 0.01
-5.2: 0.22 0.09 0.00 0.00 0.02
-5.0: 0.57 0.28 0.00 0.00 0.08
-4.8: 0.85 0.43 0.01 0.00 0.14
-4.6: 0.81 0.41 0.01 0.00 0.14
-4.4: 0.82 0.42 0.01 0.00 0.12
-4.2: 0.63 0.33 0.01 0.01 0.08
-4.0: 0.49 0.26 0.01 0.01 0.06
-3.8: 0.58 0.31 0.01 0.01 0.07
-3.6: 0.55 0.30 0.01 0.01 0.06
-3.4: 0.65 0.36 0.01 0.02 0.07
-3.2: 0.75 0.42 0.01 0.02 0.08
-3.0: 0.76 0.44 0.01 0.01 0.07
-2.8: 0.82 0.48 0.01 0.01 0.06
-2.6: 0.78 0.47 0.01 0.01 0.04
-2.4: 0.79 0.48 0.01 0.01 0.04
-2.2: 0.80 0.51 0.01 0.01 0.03
-2.0: 0.92 0.60 0.01 0.02 0.02
-1.8: 1.08 0.72 0.01 0.02 0.02
-1.6: 1.08 0.74 0.01 0.02 0.02
-1.4: 1.43 1.00 0.02 0.03 0.01
-1.2: 1.44 0.96 0.01 0.10 0.01
-1.0: 0.52 0.22 0.00 0.20 0.00
-0.8: 0.08 0.01 0.00 0.05 0.00
-0.6: 0.17 0.05 0.00 0.07 0.00
-0.4: 0.04 0.01 0.00 0.02 0.00
-0.2: 0.31 0.07 0.00 0.19 0.01
0.0: 0.37 0.08 0.00 0.20 0.01
0.2: 0.02 0.00 0.00 0.01 0.00
3.2: 0.01 0.00 0.00 0.00 0.00
3.4: 0.20 0.02 0.00 0.01 0.02
3.6: 0.20 0.01 0.00 0.01 0.03
3.8: 0.18 0.01 0.00 0.01 0.04
4.0: 0.17 0.01 0.00 0.00 0.05
4.2: 0.24 0.02 0.01 0.00 0.08
4.4: 0.42 0.04 0.01 0.00 0.18
4.6: 0.78 0.10 0.03 0.00 0.39
4.8: 0.89 0.13 0.03 0.00 0.44
5.0: 0.90 0.14 0.03 0.00 0.44
5.2: 0.65 0.11 0.02 0.00 0.31
5.4: 0.60 0.09 0.03 0.00 0.28
5.6: 0.39 0.06 0.02 0.00 0.16
5.8: 0.28 0.04 0.02 0.00 0.07
6.0: 0.28 0.03 0.02 0.00 0.05
6.2: 0.19 0.02 0.02 0.00 0.02
6.4: 0.25 0.02 0.03 0.00 0.02
6.6: 0.36 0.03 0.07 0.00 0.03
6.8: 0.49 0.04 0.13 0.00 0.05
7.0: 0.72 0.06 0.24 0.00 0.08
7.2: 0.76 0.06 0.29 0.00 0.07
7.4: 0.62 0.04 0.23 0.00 0.07
7.6: 0.54 0.03 0.19 0.00 0.06
7.8: 0.51 0.03 0.19 0.00 0.05
8.0: 0.47 0.02 0.18 0.00 0.04

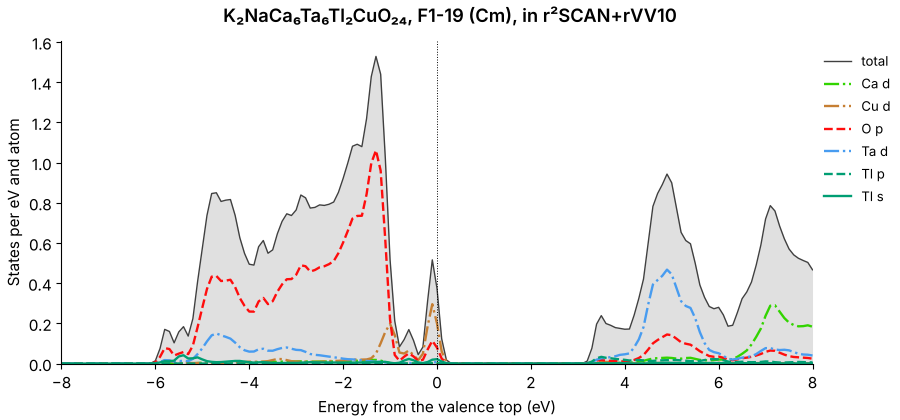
Density of states of F1-19, smeared by 0.1 eV. The gap on the k-mesh is 3.40 eV. The valence top has most weight on Cu d, and the conduction bottom on Tl p. No bands along a path were calculated for this cell of 42 atoms.

F1-36, an ordering of polymorph F1, has 42 atoms in the cell that was calculated.
Relaxed:
Cm; a 11.023, b 16.160, c 8.105, α 90.0, β 113.7, γ 90.0
K 2a 0.494 0.000 0.149
K 2a 0.080 0.000 0.950
Na 2a 0.040 0.000 0.461
Ca 4b 0.256 0.176 0.778
Ca 4b 0.587 0.179 0.448
Ca 4b 0.420 0.678 0.114
Ta 4b 0.252 0.817 0.280
Ta 4b 0.427 0.687 0.614
Ta 4b 0.587 0.813 0.949
Tl 2a 0.327 0.000 0.510
Tl 2a 0.633 0.000 0.787
Cu 2a 0.779 0.000 0.553
O 4b 0.558 0.605 0.667
O 4b 0.430 0.719 0.850
O 4b 0.414 0.722 0.377
O 4b 0.781 0.110 0.548
O 4b 0.264 0.779 0.517
O 4b 0.245 0.783 0.044
O 4b 0.453 0.891 0.889
O 4b 0.392 0.105 0.339
O 4b 0.115 0.106 0.230
O 4b 0.596 0.778 0.185
O 4b 0.580 0.777 0.710
O 4b 0.726 0.109 0.004
K has 4 O at 2.64–2.81 Å; Na has 2 O at 2.34 Å; Ca has 6 O at 2.26–2.45 Å; Ta has 6 O at 1.86–2.24 Å; Tl has 2 O at 2.41–2.47 Å; Cu has 2 O at 1.77 Å.
By those neighbours, no two K share an anion; no two Na share an anion; the Ca polyhedra share edges with one another and form chains; the Ta polyhedra share edges with one another and form chains; no two Tl share an anion; no two Cu share an anion. All the bonds between cations and anions together form a three-dimensional network.
Volume 15.74 Å³/atom. Energy +12.9 meV/atom above DFT's lowest, where the learned potential had +3.3 above its own lowest of these.
On the final k-mesh, 3×3×3, the largest force is 0.034 eV/Å.
The gap is 3.13 eV, and direct.
The valence top lies at k = (0.000, 0.000, 0.000) in the calculated cell's axes, and is 41% Cu d, 25% O p, 19% Tl s and 8% Cu s. Its inverse masses along x, y and z are -0.09, 0.18 and 0.23 per electron mass.
The conduction bottom lies at k = (0.000, 0.000, 0.000) in the calculated cell's axes, and is 33% Tl p, 18% Ta d, 15% O p, 9% Cu d and 6% K s. Its inverse masses along x, y and z are 0.70, 0.60 and 0.45 per electron mass.
The relaxation and the bands in r²SCAN+rVV10 took 7207 s on 16 CPU cores (AMD EPYC).
In our DFT code, on that code's own k-mesh, r²SCAN without rVV10 gives a gap of 3.18 eV and the hybrid with 22.5% exact exchange 4.63 eV. That share is 1/ε∞, with ε∞ = 4.44 from r²SCAN's linear response for S98, since this one's own ε∞ wasn't calculated. Adding the shift gives 4.58 eV.

F1-73, an ordering of polymorph F1, has 42 atoms in the cell that was calculated.
Relaxed:
Cm; a 11.022, b 16.076, c 8.105, α 90.0, β 113.9, γ 90.0
K 2a 0.302 0.000 0.495
K 2a 0.069 0.000 0.944
Na 2a 0.447 0.000 0.120
Ca 4b 0.260 0.179 0.784
Ca 4b 0.590 0.177 0.448
Ca 4b 0.425 0.677 0.118
Ta 4b 0.260 0.817 0.277
Ta 4b 0.431 0.691 0.619
Ta 4b 0.590 0.817 0.956
Tl 2a 0.966 0.000 0.407
Tl 2a 0.627 0.000 0.786
Cu 2a 0.779 0.000 0.561
O 4b 0.563 0.608 0.673
O 4b 0.435 0.722 0.856
O 4b 0.420 0.721 0.380
O 4b 0.788 0.111 0.560
O 4b 0.272 0.783 0.520
O 4b 0.248 0.778 0.043
O 4b 0.453 0.896 0.901
O 4b 0.396 0.105 0.322
O 4b 0.122 0.106 0.223
O 4b 0.601 0.780 0.190
O 4b 0.581 0.781 0.714
O 4b 0.730 0.106 0.008
K has 4 O at 2.66–2.85 Å; Na has 4 O at 2.45–2.57 Å; Ca has 6 O at 2.26–2.51 Å; Ta has 6 O at 1.87–2.24 Å; Tl has 2 O at 2.41–2.63 Å; Cu has 2 O at 1.78 Å.
By those neighbours, the K polyhedra share edges with one another and form isolated groups; no two Na share an anion; the Ca polyhedra share edges with one another and form chains; the Ta polyhedra share edges with one another and form chains; no two Tl share an anion; no two Cu share an anion. All the bonds between cations and anions together form a three-dimensional network.
Volume 15.63 Å³/atom. Energy +15.0 meV/atom above DFT's lowest, where the learned potential had +7.4 above its own lowest of these.
On the final k-mesh, 3×3×3, the largest force is 0.038 eV/Å.
The gap is 3.43 eV, and the smallest direct one 3.45 eV.
The valence top lies at k = (-0.333, 0.333, 0.333) in the calculated cell's axes, and is 38% Cu d, 26% O p, 20% Tl s and 7% Cu s. Its inverse masses along x, y and z are 0.19, 0.03 and 0.06 per electron mass.
The conduction bottom lies at k = (0.000, 0.333, 0.333) in the calculated cell's axes, and is 30% Tl p, 23% Ta d, 14% O p, 11% K s and 7% Cu p. Its inverse masses along x, y and z are 0.72, 0.13 and 0.15 per electron mass.
The relaxation and the bands in r²SCAN+rVV10 took 8962 s on 16 CPU cores (AMD EPYC).
In our DFT code, on that code's own k-mesh, r²SCAN without rVV10 gives a gap of 3.47 eV and the hybrid with 22.5% exact exchange 4.95 eV. That share is 1/ε∞, with ε∞ = 4.44 from r²SCAN's linear response for S98, since this one's own ε∞ wasn't calculated. Adding the shift gives 4.91 eV.

F1-SQS, a special quasirandom structure of polymorph F1, has 42 atoms in the cell that was calculated.
Relaxed:
P1; a 8.137, b 9.099, c 10.381, α 111.5, β 102.1, γ 104.7
K 0.802 0.818 0.805
K 0.975 0.161 0.150
Na 0.740 0.478 0.471
Ca 0.789 0.092 0.448
Ca 0.765 0.414 0.057
Ca 0.455 0.428 0.783
Ca 0.435 0.744 0.391
Ca 0.125 0.760 0.112
Ca 0.101 0.077 0.721
Ta 0.263 0.414 0.045
Ta 0.620 0.751 0.120
Ta 0.933 0.751 0.382
Ta 0.287 0.077 0.449
Ta 0.603 0.085 0.719
Ta 0.951 0.419 0.788
Tl 0.194 0.643 0.641
Tl 0.432 0.984 0.994
Cu 0.344 0.392 0.393
O 0.692 0.988 0.198
O 0.853 0.716 0.155
O 0.380 0.698 0.140
O 0.570 0.712 0.924
O 0.669 0.126 0.919
O 0.506 0.468 0.032
O 0.036 0.458 0.018
O 0.862 0.515 0.305
O 0.379 0.325 0.535
O 0.518 0.045 0.486
O 0.049 0.033 0.475
O 0.226 0.044 0.257
O 0.309 0.455 0.248
O 0.178 0.807 0.369
O 0.704 0.789 0.350
O 0.532 0.851 0.640
O 0.025 0.655 0.862
O 0.185 0.381 0.823
O 0.712 0.367 0.806
O 0.904 0.377 0.589
O 0.968 0.783 0.580
O 0.843 0.138 0.698
O 0.373 0.124 0.687
O 0.174 0.180 0.969
K has 4 or 5 O at 2.64–2.96 Å; Na has 3 O at 2.21–2.57 Å; Ca has 6 O at 2.27–2.46 Å; Ta has 6 O at 1.84–2.26 Å; Tl has 3 or 4 O at 2.47–2.92 Å; Cu has 2 O at 1.79–1.80 Å.
By those neighbours, no two K share an anion; no two Na share an anion; the Ca polyhedra share edges with one another and form chains; the Ta polyhedra share edges with one another and form chains; no two Tl share an anion; no two Cu share an anion. All the bonds between cations and anions together form a three-dimensional network.
Volume 15.51 Å³/atom. Energy +18.2 meV/atom above DFT's lowest, where the learned potential had +9.4 above its own lowest of these.
On the final k-mesh, 3×3×3, the largest force is 0.036 eV/Å.
The gap is 3.13 eV, and the smallest direct one 3.15 eV.
The valence top lies at k = (0.000, -0.333, 0.333) in the calculated cell's axes, and is 70% Cu d and 26% O p. Its inverse masses along x, y and z are 0.03, 0.03 and 0.06 per electron mass.
The conduction bottom lies at k = (-0.333, 0.000, 0.333) in the calculated cell's axes, and is 47% Tl p, 19% O p, 14% Ta d, 5% Cu d and 4% O s. Its inverse masses along x, y and z are 0.11, 0.23 and 0.57 per electron mass.
The relaxation and the bands in r²SCAN+rVV10 took 12355 s on 16 CPU cores (AMD EPYC).
In our DFT code, on that code's own k-mesh, r²SCAN without rVV10 gives a gap of 3.19 eV and the hybrid with 22.5% exact exchange 4.84 eV. That share is 1/ε∞, with ε∞ = 4.44 from r²SCAN's linear response for S98, since this one's own ε∞ wasn't calculated. Adding the shift gives 4.79 eV.

F2-1, one ordering of polymorph F2, has 42 atoms in the cell that was calculated.
Its relaxation, from the learned potential's structure, with the volume in Å³/atom, the pressure in GPa, the largest force in eV/Å and the energy in meV/atom above the last step's:
15.962 +0.15 0.358 +0.82
15.644 +1.52 0.359 +1.63
15.891 -0.04 0.030 0.00
Relaxed:
Cm; a 12.773, b 16.304, c 6.716, α 90.0, β 107.4, γ 90.0
K 2a 0.522 0.000 0.323
K 2a 0.175 0.000 0.928
Na 2a 0.373 0.000 0.696
Ca 4b 0.508 0.677 0.520
Ca 4b 0.674 0.826 0.850
Ca 4b 0.341 0.182 0.184
Ta 4b 0.509 0.689 0.012
Ta 4b 0.674 0.814 0.354
Ta 4b 0.341 0.186 0.683
Tl 2a 0.799 0.000 0.324
Tl 2a 0.862 0.000 0.816
Cu 2a 0.003 0.000 0.233
O 4b 0.356 0.110 0.484
O 4b 0.335 0.892 0.887
O 4b 0.519 0.777 0.261
O 4b 0.676 0.894 0.148
O 4b 0.329 0.281 0.440
O 4b 0.353 0.720 0.929
O 4b 0.663 0.722 0.101
O 4b 0.508 0.609 0.225
O 4b 0.667 0.892 0.551
O 4b 0.511 0.393 0.815
O 4b 0.686 0.721 0.594
O 4b 0.497 0.223 0.776
K has 4 or 6 O at 2.65–3.21 Å; Na has 4 O at 2.26–2.31 Å; Ca has 6 O at 2.26–2.46 Å; Ta has 6 O at 1.86–2.24 Å; Tl has 2 O at 2.40–2.59 Å; Cu has 2 O at 1.79 Å.
By those neighbours, no two K share an anion; no two Na share an anion; the Ca polyhedra share edges with one another and form chains; the Ta polyhedra share edges with one another and form chains; no two Tl share an anion; no two Cu share an anion. All the bonds between cations and anions together form a three-dimensional network.

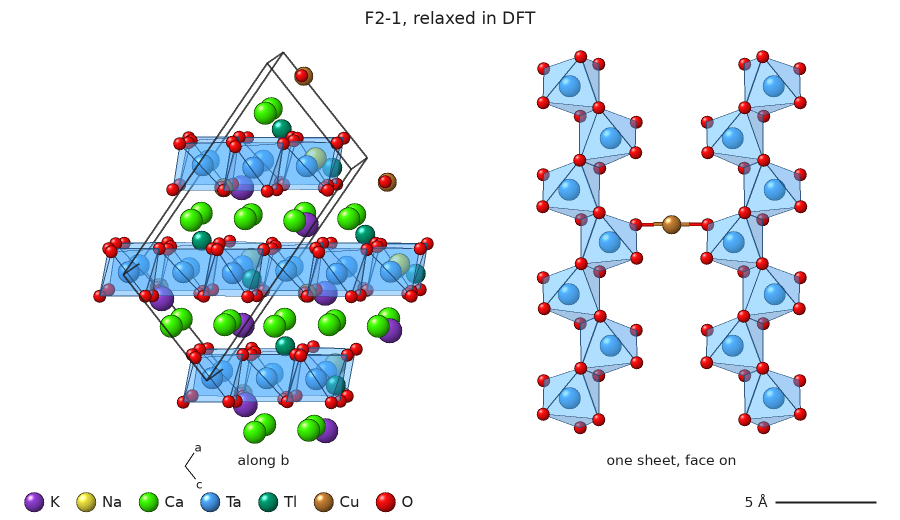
F2-1, relaxed in DFT, seen along b (left) and as one sheet, face on (right), with its conventional cell outlined. Polyhedra are drawn round Ta, and the bonds of K, Na, Ca and Tl are left out.

Volume 15.89 Å³/atom. Energy +9.6 meV/atom above DFT's lowest, where the learned potential had +1.2 above its own lowest of these.
On the final k-mesh, 4×3×3, the largest force is 0.066 eV/Å.
The gap is 2.16 eV, and the smallest direct one 2.53 eV.
The valence top lies at k = (0.500, 0.333, 0.333) in the calculated cell's axes, and is 45% Cu d, 24% O p, 18% Tl s and 8% Cu s. Its inverse masses along x, y and z are 0.15, 0.09 and 0.53 per electron mass.
The conduction bottom lies at k = (0.000, 0.000, 0.000) in the calculated cell's axes, and is 43% Tl p, 19% O p, 14% Cu d, 10% Ta d and 4% Tl s. Its inverse masses along x, y and z are 0.39, 0.20 and 3.23 per electron mass.
The relaxation and the bands in r²SCAN+rVV10 took 7142 s on 16 CPU cores (AMD EPYC).
In our DFT code, on that code's own k-mesh, r²SCAN without rVV10 gives a gap of 2.22 eV and the hybrid with 22.5% exact exchange 3.51 eV. That share is 1/ε∞, with ε∞ = 4.44 from r²SCAN's linear response for S98, since this one's own ε∞ wasn't calculated. Adding the shift gives 3.45 eV.
The density of states per eV and atom, smeared by 0.1 eV, against the energy in eV from the valence top. An orbital's share counts only what lies in the atoms' spheres. Energies with no states are left out. Columns: total, O p, Ca d, Cu d, Ta d.
-6.4: 0.06 0.01 0.00 0.00 0.00
-6.2: 0.11 0.03 0.00 0.00 0.01
-6.0: 0.08 0.03 0.00 0.00 0.01
-5.8: 0.19 0.07 0.00 0.02 0.02
-5.6: 0.06 0.02 0.00 0.01 0.01
-5.4: 0.19 0.08 0.00 0.00 0.02
-5.2: 0.48 0.24 0.00 0.00 0.06
-5.0: 0.81 0.42 0.01 0.00 0.13
-4.8: 0.84 0.43 0.01 0.00 0.14
-4.6: 0.81 0.42 0.01 0.01 0.13
-4.4: 0.64 0.33 0.01 0.01 0.09
-4.2: 0.51 0.27 0.01 0.01 0.06
-4.0: 0.52 0.27 0.01 0.01 0.06
-3.8: 0.60 0.32 0.01 0.01 0.07
-3.6: 0.66 0.36 0.01 0.02 0.07
-3.4: 0.74 0.42 0.01 0.02 0.08
-3.2: 0.77 0.44 0.01 0.01 0.07
-3.0: 0.82 0.48 0.01 0.01 0.06
-2.8: 0.75 0.45 0.01 0.01 0.04
-2.6: 0.80 0.49 0.01 0.01 0.04
-2.4: 0.78 0.49 0.01 0.02 0.03
-2.2: 0.98 0.63 0.01 0.02 0.03
-2.0: 1.06 0.70 0.01 0.02 0.02
-1.8: 1.00 0.67 0.01 0.03 0.01
-1.6: 1.46 0.97 0.02 0.08 0.01
-1.4: 1.59 1.01 0.02 0.18 0.01
-1.2: 0.56 0.32 0.00 0.11 0.00
-1.0: 0.12 0.05 0.00 0.04 0.00
-0.8: 0.09 0.03 0.00 0.03 0.00
-0.6: 0.13 0.03 0.00 0.07 0.00
-0.4: 0.39 0.10 0.00 0.23 0.01
-0.2: 0.14 0.03 0.00 0.07 0.00
0.0: 0.08 0.02 0.00 0.03 0.00
0.2: 0.01 0.00 0.00 0.00 0.00
2.0: 0.01 0.00 0.00 0.00 0.00
2.2: 0.05 0.01 0.00 0.00 0.00
2.8: 0.08 0.01 0.00 0.00 0.01
3.0: 0.04 0.00 0.00 0.00 0.00
3.4: 0.05 0.00 0.00 0.00 0.01
3.6: 0.22 0.02 0.00 0.01 0.05
3.8: 0.24 0.02 0.01 0.01 0.07
4.0: 0.31 0.02 0.01 0.00 0.08
4.2: 0.36 0.04 0.01 0.00 0.15
4.4: 0.74 0.09 0.02 0.00 0.37
4.6: 0.88 0.12 0.02 0.00 0.44
4.8: 0.88 0.14 0.03 0.00 0.43
5.0: 0.70 0.11 0.03 0.00 0.33
5.2: 0.58 0.10 0.03 0.00 0.26
5.4: 0.44 0.08 0.02 0.00 0.20
5.6: 0.31 0.05 0.02 0.00 0.08
5.8: 0.25 0.03 0.02 0.00 0.05
6.0: 0.13 0.01 0.01 0.00 0.02
6.2: 0.23 0.02 0.03 0.00 0.02
6.4: 0.26 0.02 0.05 0.00 0.03
6.6: 0.43 0.03 0.11 0.00 0.05
6.8: 0.71 0.06 0.23 0.00 0.08
7.0: 0.78 0.07 0.29 0.00 0.07
7.2: 0.67 0.05 0.25 0.00 0.07
7.4: 0.58 0.04 0.20 0.00 0.06
7.6: 0.55 0.03 0.19 0.00 0.05

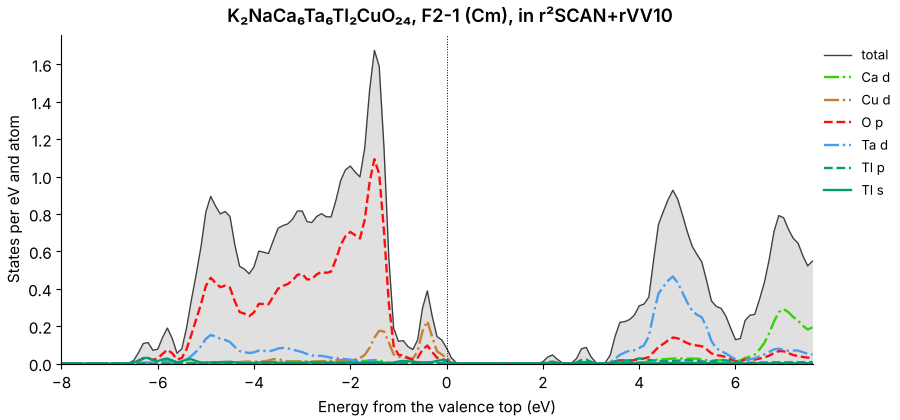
Density of states of F2-1, smeared by 0.1 eV. The gap on the k-mesh is 2.16 eV. The valence top has most weight on Cu d, and the conduction bottom on Tl p. No bands along a path were calculated for this cell of 42 atoms.

F2-29, an ordering of polymorph F2, has 42 atoms in the cell that was calculated.
Relaxed:
Cm; a 12.776, b 16.280, c 6.720, α 90.0, β 107.4, γ 90.0
K 2a 0.457 0.000 0.747
K 2a 0.179 0.000 0.855
Na 2a 0.573 0.000 0.322
Ca 4b 0.505 0.678 0.519
Ca 4b 0.671 0.827 0.853
Ca 4b 0.337 0.182 0.186
Ta 4b 0.507 0.689 0.012
Ta 4b 0.667 0.816 0.354
Ta 4b 0.335 0.188 0.684
Tl 2a 0.807 0.000 0.313
Tl 2a 0.868 0.000 0.815
Cu 2a 0.011 0.000 0.232
O 4b 0.348 0.115 0.484
O 4b 0.335 0.888 0.891
O 4b 0.514 0.776 0.260
O 4b 0.665 0.899 0.148
O 4b 0.323 0.287 0.440
O 4b 0.350 0.715 0.931
O 4b 0.660 0.727 0.102
O 4b 0.511 0.609 0.229
O 4b 0.653 0.895 0.547
O 4b 0.513 0.393 0.816
O 4b 0.681 0.725 0.596
O 4b 0.493 0.223 0.776
K has 4 O at 2.65–2.75 Å; Na has 4 O at 2.31–2.50 Å; Ca has 6 O at 2.25–2.46 Å; Ta has 6 O at 1.84–2.27 Å; Tl has 2 O at 2.45–2.54 Å; Cu has 2 O at 1.78 Å.
By those neighbours, the K polyhedra share edges with one another and form isolated groups; no two Na share an anion; the Ca polyhedra share edges with one another and form chains; the Ta polyhedra share edges with one another and form chains; no two Tl share an anion; no two Cu share an anion. All the bonds between cations and anions together form a three-dimensional network.
Volume 15.88 Å³/atom. Energy +18.2 meV/atom above DFT's lowest, where the learned potential had +10.0 above its own lowest of these.
On the final k-mesh, 4×3×3, the largest force is 0.048 eV/Å.
The gap is 1.90 eV, and the smallest direct one 2.18 eV.
The valence top lies at k = (0.500, 0.333, 0.333) in the calculated cell's axes, and is 47% Cu d, 23% O p, 15% Tl s and 10% Cu s. Its inverse masses along x, y and z are 0.15, 0.08 and 0.48 per electron mass.
The conduction bottom lies at k = (0.000, 0.000, 0.000) in the calculated cell's axes, and is 44% Tl p, 19% O p, 15% Cu d, 8% Ta d and 4% Tl s. Its inverse masses along x, y and z are 0.41, 0.19 and 3.45 per electron mass.
The relaxation and the bands in r²SCAN+rVV10 took 9776 s on 16 CPU cores (AMD EPYC).
In our DFT code, on that code's own k-mesh, r²SCAN without rVV10 gives a gap of 1.96 eV and the hybrid with 22.5% exact exchange 3.23 eV. That share is 1/ε∞, with ε∞ = 4.44 from r²SCAN's linear response for S98, since this one's own ε∞ wasn't calculated. Adding the shift gives 3.17 eV.

F2-4, an ordered state of polymorph F3, has 42 atoms in the cell that was calculated.
Its relaxation, from the learned potential's structure, with the volume in Å³/atom, the pressure in GPa, the largest force in eV/Å and the energy in meV/atom above the last step's:
15.899 +0.16 0.386 +0.80
15.583 +1.40 0.386 +1.62
15.843 -0.06 0.063 +0.09
15.827 -0.01 0.063 +0.02
15.838 -0.01 0.032 0.00
Relaxed:
P1; a 6.710, b 10.337, c 10.356, α 103.7, β 100.8, γ 100.8
K 0.414 0.810 0.809
K 0.357 0.162 0.162
Na 0.938 0.952 0.952
Ca 0.466 0.814 0.173
Ca 0.132 0.502 0.146
Ca 0.801 0.487 0.836
Ca 0.466 0.173 0.813
Ca 0.132 0.147 0.502
Ca 0.801 0.836 0.487
Ta 0.964 0.807 0.178
Ta 0.627 0.515 0.137
Ta 0.300 0.472 0.844
Ta 0.964 0.178 0.806
Ta 0.627 0.137 0.515
Ta 0.300 0.843 0.472
Tl 0.153 0.536 0.537
Tl 0.594 0.476 0.475
Cu 0.845 0.318 0.318
O 0.501 0.550 0.764
O 0.100 0.771 0.559
O 0.719 0.700 0.262
O 0.833 0.425 0.206
O 0.542 0.393 0.948
O 0.051 0.925 0.368
O 0.877 0.614 0.061
O 0.753 0.876 0.094
O 0.832 0.206 0.425
O 0.430 0.437 0.222
O 0.051 0.368 0.925
O 0.170 0.098 0.883
O 0.877 0.061 0.614
O 0.389 0.592 0.037
O 0.211 0.285 0.722
O 0.100 0.561 0.772
O 0.170 0.883 0.099
O 0.753 0.093 0.875
O 0.388 0.037 0.592
O 0.501 0.764 0.550
O 0.211 0.722 0.284
O 0.719 0.263 0.700
O 0.542 0.948 0.392
O 0.429 0.223 0.437
K has 4 or 6 O at 2.69–3.21 Å; Na has 4 O at 2.27–2.30 Å; Ca has 6 O at 2.26–2.45 Å; Ta has 6 O at 1.87–2.24 Å; Tl has 2 or 4 O at 2.48–2.95 Å; Cu has 2 O at 1.78 Å.
By those neighbours, no two K share an anion; no two Na share an anion; the Ca polyhedra share edges with one another and form chains; the Ta polyhedra share edges with one another and form chains; no two Tl share an anion; no two Cu share an anion. All the bonds between cations and anions together form a three-dimensional network.

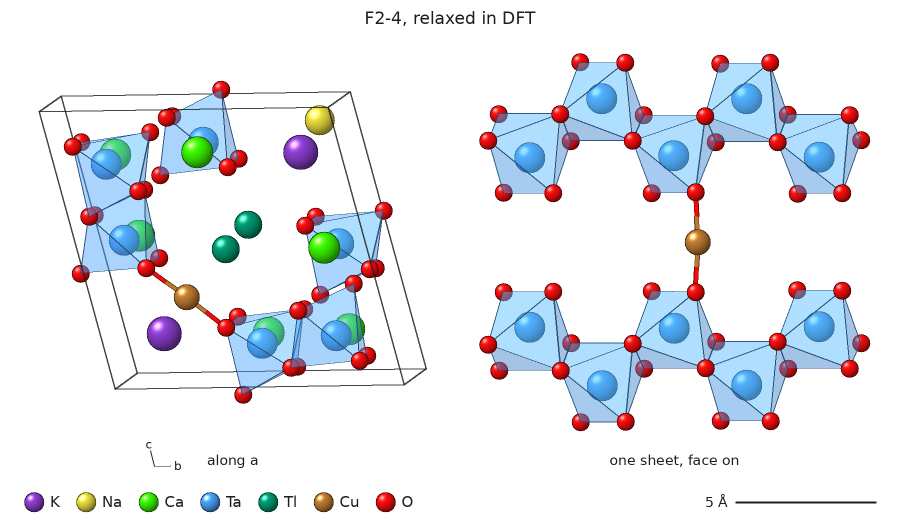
F2-4, relaxed in DFT, seen along a (left) and as one sheet, face on (right), with its conventional cell outlined. Polyhedra are drawn round Ta, and the bonds of K, Na, Ca and Tl are left out.

Volume 15.84 Å³/atom. Energy +10.7 meV/atom above DFT's lowest, where the learned potential had +2.3 above its own lowest of these.
On the final k-mesh, 4×3×3, the largest force is 0.036 eV/Å.
The gap is 2.32 eV, and the smallest direct one 2.50 eV.
The valence top lies at k = (0.500, 0.000, 0.000) in the calculated cell's axes, and is 47% Cu d, 23% O p, 15% Tl s and 10% Cu s. Its inverse masses along x, y and z are 0.41, 0.21 and 0.20 per electron mass.
The conduction bottom lies at k = (0.000, 0.000, 0.000) in the calculated cell's axes, and is 48% Tl p, 19% O p, 11% Ta d, 9% Cu d and 4% Tl s. Its inverse masses along x, y and z are 3.75, 0.16 and 0.14 per electron mass.
The relaxation and the bands in r²SCAN+rVV10 took 7759 s on 16 CPU cores (AMD EPYC).
In our DFT code, on that code's own k-mesh, r²SCAN without rVV10 gives a gap of 2.39 eV and the hybrid with 22.5% exact exchange 3.74 eV. That share is 1/ε∞, with ε∞ = 4.44 from r²SCAN's linear response for S98, since this one's own ε∞ wasn't calculated. Adding the shift gives 3.67 eV.
The density of states per eV and atom, smeared by 0.1 eV, against the energy in eV from the valence top. An orbital's share counts only what lies in the atoms' spheres. Energies with no states are left out. Columns: total, O p, Ca d, Cu d, Ta d.
-6.2: 0.07 0.02 0.00 0.00 0.00
-6.0: 0.11 0.03 0.00 0.00 0.01
-5.8: 0.11 0.04 0.00 0.01 0.01
-5.6: 0.18 0.07 0.00 0.01 0.02
-5.4: 0.08 0.03 0.00 0.00 0.01
-5.2: 0.28 0.13 0.00 0.00 0.03
-5.0: 0.64 0.32 0.00 0.00 0.09
-4.8: 0.84 0.43 0.01 0.00 0.14
-4.6: 0.79 0.40 0.01 0.01 0.13
-4.4: 0.77 0.40 0.01 0.01 0.12
-4.2: 0.56 0.29 0.01 0.01 0.07
-4.0: 0.54 0.29 0.01 0.01 0.06
-3.8: 0.60 0.32 0.01 0.01 0.07
-3.6: 0.56 0.30 0.01 0.01 0.06
-3.4: 0.67 0.37 0.01 0.02 0.07
-3.2: 0.71 0.40 0.01 0.01 0.08
-3.0: 0.82 0.47 0.01 0.01 0.07
-2.8: 0.73 0.43 0.01 0.01 0.05
-2.6: 0.84 0.51 0.01 0.01 0.05
-2.4: 0.83 0.52 0.01 0.01 0.04
-2.2: 0.83 0.53 0.01 0.02 0.03
-2.0: 0.95 0.63 0.01 0.02 0.02
-1.8: 1.00 0.67 0.01 0.02 0.02
-1.6: 1.09 0.74 0.01 0.02 0.01
-1.4: 1.50 1.01 0.02 0.07 0.01
-1.2: 1.35 0.87 0.01 0.15 0.01
-1.0: 0.40 0.18 0.00 0.14 0.00
-0.8: 0.16 0.05 0.00 0.05 0.00
-0.6: 0.09 0.02 0.00 0.03 0.00
-0.4: 0.11 0.03 0.00 0.07 0.00
-0.2: 0.44 0.10 0.00 0.25 0.01
0.0: 0.16 0.03 0.00 0.07 0.00
2.2: 0.02 0.00 0.00 0.00 0.00
2.4: 0.04 0.00 0.00 0.00 0.00
3.0: 0.08 0.01 0.00 0.00 0.01
3.2: 0.04 0.00 0.00 0.00 0.00
3.6: 0.08 0.01 0.00 0.01 0.02
3.8: 0.27 0.02 0.00 0.01 0.07
4.0: 0.25 0.02 0.01 0.00 0.07
4.2: 0.30 0.03 0.01 0.00 0.08
4.4: 0.49 0.06 0.01 0.00 0.23
4.6: 0.82 0.10 0.02 0.00 0.40
4.8: 0.93 0.14 0.03 0.00 0.45
5.0: 0.85 0.13 0.03 0.00 0.41
5.2: 0.62 0.10 0.02 0.00 0.29
5.4: 0.50 0.08 0.02 0.00 0.23
5.6: 0.40 0.06 0.02 0.00 0.15
5.8: 0.33 0.05 0.02 0.00 0.08
6.0: 0.19 0.02 0.01 0.00 0.04
6.2: 0.11 0.01 0.01 0.00 0.02
6.4: 0.28 0.03 0.04 0.00 0.03
6.6: 0.33 0.02 0.07 0.00 0.04
6.8: 0.45 0.04 0.12 0.00 0.05
7.0: 0.77 0.06 0.26 0.00 0.08
7.2: 0.77 0.06 0.30 0.00 0.07
7.4: 0.62 0.04 0.22 0.00 0.06
7.6: 0.54 0.03 0.19 0.00 0.05

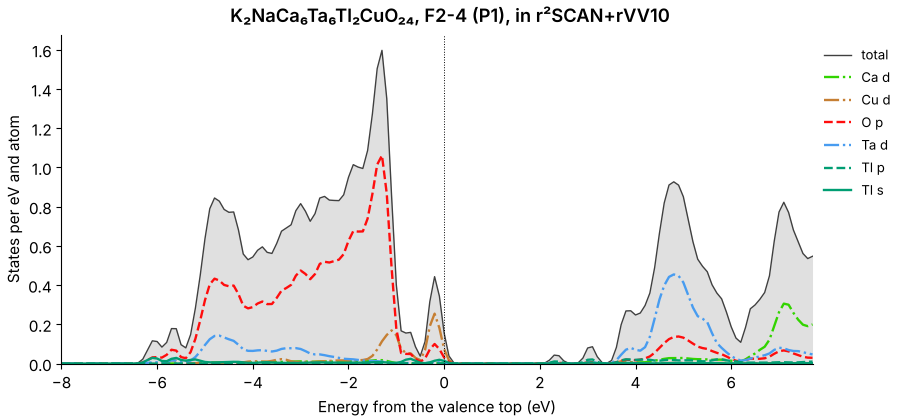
Density of states of F2-4, smeared by 0.1 eV. The gap on the k-mesh is 2.32 eV. The valence top has most weight on Cu d, and the conduction bottom on Tl p. No bands along a path were calculated for this cell of 42 atoms.

F3-1, an ordered state of polymorph F2, has 42 atoms in the cell that was calculated.
Its relaxation, from the learned potential's structure, with the volume in Å³/atom, the pressure in GPa, the largest force in eV/Å and the energy in meV/atom above the last step's:
15.956 +0.19 0.362 +0.82
15.639 +1.55 0.364 +1.69
15.894 -0.01 0.030 0.00
Relaxed:
Cm; a 12.774, b 16.307, c 6.716, α 90.0, β 107.4, γ 90.0
K 2a 0.188 0.000 0.657
K 2a 0.840 0.000 0.264
Na 2a 0.037 0.000 0.029
Ca 4b 0.506 0.682 0.518
Ca 4b 0.674 0.823 0.853
Ca 4b 0.339 0.174 0.184
Ta 4b 0.506 0.686 0.017
Ta 4b 0.674 0.811 0.345
Ta 4b 0.339 0.186 0.687
Tl 2a 0.464 0.000 0.658
Tl 2a 0.527 0.000 0.150
Cu 2a 0.669 0.000 0.566
O 4b 0.341 0.106 0.481
O 4b 0.332 0.892 0.884
O 4b 0.518 0.780 0.262
O 4b 0.677 0.893 0.149
O 4b 0.329 0.278 0.434
O 4b 0.352 0.721 0.928
O 4b 0.662 0.723 0.109
O 4b 0.501 0.608 0.220
O 4b 0.673 0.891 0.559
O 4b 0.521 0.390 0.818
O 4b 0.685 0.723 0.595
O 4b 0.495 0.219 0.773
K has 4 O at 2.65–3.11 Å; Na has 4 O at 2.26–2.31 Å; Ca has 6 O at 2.26–2.46 Å; Ta has 6 O at 1.86–2.24 Å; Tl has 2 O at 2.40–2.59 Å; Cu has 2 O at 1.79 Å.
By those neighbours, no two K share an anion; no two Na share an anion; the Ca polyhedra share edges with one another and form chains; the Ta polyhedra share edges with one another and form chains; no two Tl share an anion; no two Cu share an anion. All the bonds between cations and anions together form a three-dimensional network.

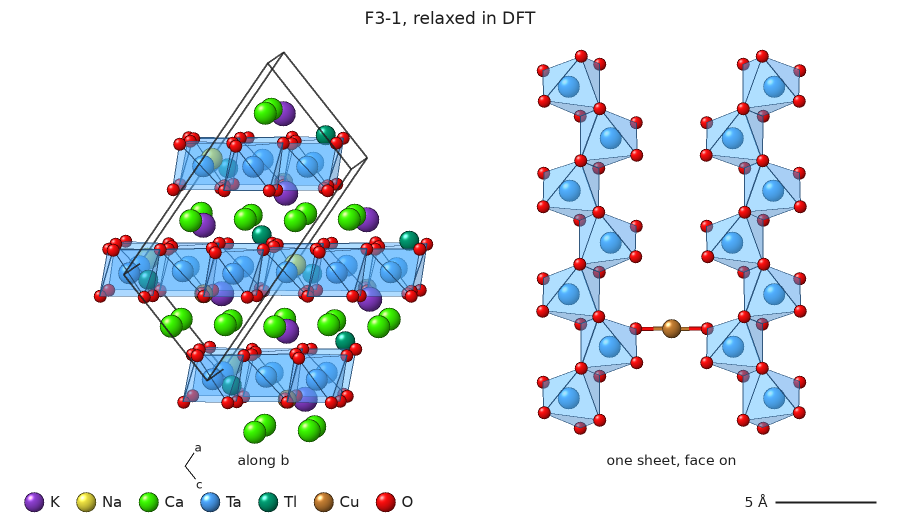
F3-1, relaxed in DFT, seen along b (left) and as one sheet, face on (right), with its conventional cell outlined. Polyhedra are drawn round Ta, and the bonds of K, Na, Ca and Tl are left out.

Volume 15.89 Å³/atom. Energy +9.6 meV/atom above DFT's lowest, where the learned potential had +1.2 above its own lowest of these.
On the final k-mesh, 4×3×3, the largest force is 0.067 eV/Å.
The gap is 2.16 eV, and the smallest direct one 2.53 eV.
The valence top lies at k = (0.500, 0.333, 0.333) in the calculated cell's axes, and is 45% Cu d, 24% O p, 18% Tl s and 8% Cu s. Its inverse masses along x, y and z are 0.15, 0.09 and 0.53 per electron mass.
The conduction bottom lies at k = (0.000, 0.000, 0.000) in the calculated cell's axes, and is 43% Tl p, 19% O p, 14% Cu d, 10% Ta d and 4% Tl s. Its inverse masses along x, y and z are 0.38, 0.20 and 3.22 per electron mass.
The relaxation and the bands in r²SCAN+rVV10 took 7430 s on 16 CPU cores (AMD EPYC).
In our DFT code, on that code's own k-mesh, r²SCAN without rVV10 gives a gap of 2.22 eV and the hybrid with 22.5% exact exchange 3.51 eV. That share is 1/ε∞, with ε∞ = 4.44 from r²SCAN's linear response for S98, since this one's own ε∞ wasn't calculated. Adding the shift gives 3.45 eV.
The density of states per eV and atom, smeared by 0.1 eV, against the energy in eV from the valence top. An orbital's share counts only what lies in the atoms' spheres. Energies with no states are left out. Columns: total, O p, Ca d, Cu d, Ta d.
-6.4: 0.06 0.01 0.00 0.00 0.00
-6.2: 0.11 0.03 0.00 0.00 0.01
-6.0: 0.08 0.03 0.00 0.00 0.01
-5.8: 0.19 0.07 0.00 0.02 0.02
-5.6: 0.06 0.02 0.00 0.01 0.01
-5.4: 0.19 0.08 0.00 0.00 0.02
-5.2: 0.48 0.24 0.00 0.00 0.06
-5.0: 0.81 0.42 0.01 0.00 0.13
-4.8: 0.84 0.43 0.01 0.00 0.14
-4.6: 0.81 0.42 0.01 0.01 0.13
-4.4: 0.64 0.33 0.01 0.01 0.09
-4.2: 0.50 0.27 0.01 0.01 0.06
-4.0: 0.52 0.27 0.01 0.01 0.06
-3.8: 0.59 0.32 0.01 0.01 0.07
-3.6: 0.66 0.36 0.01 0.02 0.07
-3.4: 0.74 0.41 0.01 0.02 0.08
-3.2: 0.77 0.44 0.01 0.01 0.07
-3.0: 0.82 0.48 0.01 0.01 0.06
-2.8: 0.75 0.45 0.01 0.01 0.04
-2.6: 0.80 0.49 0.01 0.01 0.04
-2.4: 0.78 0.49 0.01 0.02 0.03
-2.2: 0.98 0.63 0.01 0.02 0.03
-2.0: 1.05 0.70 0.01 0.02 0.02
-1.8: 1.00 0.67 0.01 0.03 0.02
-1.6: 1.46 0.97 0.02 0.09 0.01
-1.4: 1.59 1.01 0.02 0.18 0.01
-1.2: 0.57 0.33 0.00 0.11 0.00
-1.0: 0.12 0.05 0.00 0.03 0.00
-0.8: 0.09 0.03 0.00 0.03 0.00
-0.6: 0.13 0.03 0.00 0.07 0.00
-0.4: 0.39 0.10 0.00 0.23 0.01
-0.2: 0.14 0.03 0.00 0.07 0.00
0.0: 0.08 0.02 0.00 0.03 0.00
0.2: 0.01 0.00 0.00 0.00 0.00
2.0: 0.01 0.00 0.00 0.00 0.00
2.2: 0.05 0.01 0.00 0.00 0.00
2.8: 0.08 0.01 0.00 0.00 0.01
3.0: 0.04 0.00 0.00 0.00 0.00
3.4: 0.05 0.00 0.00 0.00 0.01
3.6: 0.22 0.02 0.00 0.01 0.05
3.8: 0.23 0.02 0.01 0.01 0.07
4.0: 0.31 0.02 0.01 0.00 0.08
4.2: 0.36 0.04 0.01 0.00 0.15
4.4: 0.74 0.09 0.02 0.00 0.37
4.6: 0.88 0.12 0.02 0.00 0.44
4.8: 0.88 0.14 0.03 0.00 0.43
5.0: 0.70 0.11 0.03 0.00 0.32
5.2: 0.58 0.10 0.03 0.00 0.26
5.4: 0.44 0.08 0.02 0.00 0.19
5.6: 0.30 0.05 0.02 0.00 0.08
5.8: 0.25 0.03 0.02 0.00 0.05
6.0: 0.13 0.01 0.01 0.00 0.02
6.2: 0.23 0.02 0.03 0.00 0.02
6.4: 0.26 0.02 0.05 0.00 0.03
6.6: 0.43 0.03 0.11 0.00 0.05
6.8: 0.71 0.06 0.23 0.00 0.08
7.0: 0.78 0.07 0.29 0.00 0.07
7.2: 0.68 0.05 0.25 0.00 0.07
7.4: 0.58 0.04 0.21 0.00 0.06
7.6: 0.58 0.03 0.21 0.00 0.05

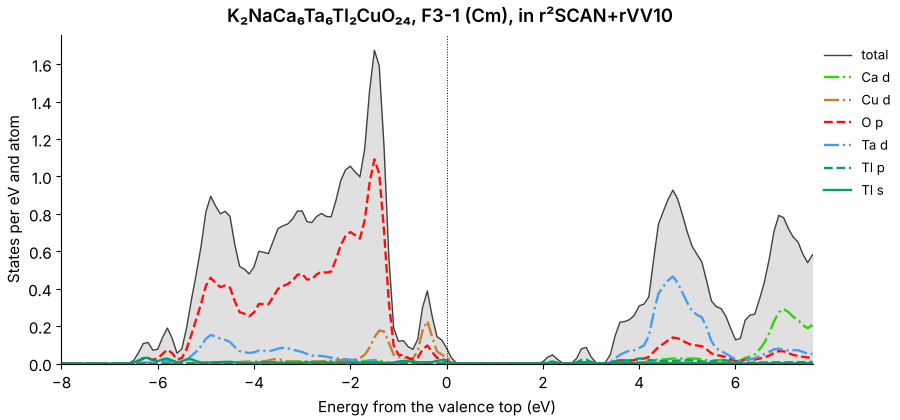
Density of states of F3-1, smeared by 0.1 eV. The gap on the k-mesh is 2.16 eV. The valence top has most weight on Cu d, and the conduction bottom on Tl p. No bands along a path were calculated for this cell of 42 atoms.

F3-22, an ordering of polymorph F3, has 42 atoms in the cell that was calculated.
Relaxed:
P1; a 6.725, b 10.298, c 10.300, α 103.2, β 101.1, γ 101.2
K 0.397 0.171 0.172
K 0.161 0.504 0.504
Na 0.433 0.745 0.744
Ca 0.510 0.825 0.185
Ca 0.849 0.847 0.498
Ca 0.175 0.158 0.514
Ca 0.510 0.185 0.824
Ca 0.849 0.498 0.846
Ca 0.175 0.514 0.158
Ta 0.017 0.817 0.194
Ta 0.349 0.860 0.489
Ta 0.683 0.157 0.523
Ta 0.016 0.194 0.816
Ta 0.349 0.489 0.860
Ta 0.682 0.523 0.157
Tl 0.670 0.478 0.478
Tl 0.031 0.856 0.856
Cu 0.797 0.011 0.010
O 0.472 0.240 0.451
O 0.891 0.455 0.243
O 0.253 0.738 0.296
O 0.153 0.785 0.576
O 0.435 0.049 0.606
O 0.922 0.629 0.071
O 0.101 0.939 0.382
O 0.214 0.893 0.107
O 0.153 0.576 0.785
O 0.549 0.773 0.557
O 0.923 0.071 0.629
O 0.803 0.119 0.900
O 0.101 0.382 0.939
O 0.592 0.968 0.402
O 0.769 0.273 0.716
O 0.892 0.244 0.455
O 0.804 0.900 0.120
O 0.213 0.107 0.892
O 0.592 0.403 0.968
O 0.471 0.451 0.240
O 0.769 0.716 0.273
O 0.253 0.296 0.738
O 0.435 0.606 0.049
O 0.549 0.558 0.773
K has 4 or 6 O at 2.72–3.29 Å; Na has 4 O at 2.27–2.47 Å; Ca has 6 O at 2.26–2.50 Å; Ta has 6 O at 1.85–2.24 Å; Tl has 2 O at 2.48–2.55 Å; Cu has 2 O at 1.77 Å.
By those neighbours, no two K share an anion; no two Na share an anion; the Ca polyhedra share edges with one another and form chains; the Ta polyhedra share edges with one another and form chains; no two Tl share an anion; no two Cu share an anion. All the bonds between cations and anions together form a three-dimensional network.
Volume 15.72 Å³/atom. Energy +17.1 meV/atom above DFT's lowest, where the learned potential had +8.7 above its own lowest of these.
On the final k-mesh, 4×3×3, the largest force is 0.032 eV/Å.
The gap is 3.09 eV, and the smallest direct one 3.10 eV.
The valence top lies at k = (0.000, 0.333, 0.333) in the calculated cell's axes, and is 68% Cu d and 29% O p. Its inverse masses along x, y and z are 0.01, 0.08 and 0.05 per electron mass.
The conduction bottom lies at k = (0.500, -0.333, 0.333) in the calculated cell's axes, and is 24% Tl p, 20% O p, 20% Cu d, 15% Ta d and 5% O s. Its inverse masses along x, y and z are 0.91, 0.05 and 0.06 per electron mass.
The relaxation and the bands in r²SCAN+rVV10 took 14236 s on 16 CPU cores (AMD EPYC).
In our DFT code, on that code's own k-mesh, r²SCAN without rVV10 gives a gap of 3.21 eV and the hybrid with 22.5% exact exchange 5.00 eV. That share is 1/ε∞, with ε∞ = 4.44 from r²SCAN's linear response for S98, since this one's own ε∞ wasn't calculated. Adding the shift gives 4.88 eV.

F3-4, an ordering of polymorph F3, has 42 atoms in the cell that was calculated.
Its relaxation, from the learned potential's structure, with the volume in Å³/atom, the pressure in GPa, the largest force in eV/Å and the energy in meV/atom above the last step's:
15.905 +0.22 0.377 +0.81
15.589 +1.43 0.380 +1.55
15.845 -0.10 0.057 +0.07
15.813 +0.06 0.035 0.00
Relaxed:
P1; a 6.707, b 10.337, c 10.344, α 103.7, β 100.8, γ 100.8
K 0.714 0.830 0.830
K 0.771 0.478 0.477
Na 0.295 0.619 0.619
Ca 0.489 0.815 0.170
Ca 0.158 0.503 0.155
Ca 0.824 0.482 0.841
Ca 0.489 0.170 0.814
Ca 0.158 0.155 0.503
Ca 0.824 0.841 0.482
Ta 0.984 0.805 0.182
Ta 0.658 0.511 0.140
Ta 0.321 0.475 0.846
Ta 0.984 0.183 0.804
Ta 0.658 0.140 0.511
Ta 0.321 0.846 0.474
Tl 0.509 0.204 0.205
Tl 0.952 0.144 0.143
Cu 0.203 0.987 0.986
O 0.528 0.551 0.766
O 0.110 0.761 0.543
O 0.746 0.704 0.260
O 0.859 0.431 0.218
O 0.568 0.390 0.952
O 0.076 0.930 0.368
O 0.899 0.616 0.060
O 0.786 0.891 0.105
O 0.858 0.218 0.431
O 0.457 0.440 0.228
O 0.076 0.368 0.930
O 0.190 0.092 0.874
O 0.899 0.060 0.616
O 0.409 0.593 0.035
O 0.234 0.282 0.729
O 0.110 0.544 0.761
O 0.190 0.874 0.092
O 0.787 0.105 0.890
O 0.409 0.036 0.593
O 0.528 0.766 0.551
O 0.234 0.729 0.282
O 0.746 0.260 0.704
O 0.568 0.953 0.390
O 0.457 0.229 0.440
K has 4 or 6 O at 2.69–3.19 Å; Na has 4 O at 2.27–2.30 Å; Ca has 6 O at 2.26–2.45 Å; Ta has 6 O at 1.87–2.24 Å; Tl has 2 or 4 O at 2.48–2.95 Å; Cu has 2 O at 1.78 Å.
By those neighbours, no two K share an anion; no two Na share an anion; the Ca polyhedra share edges with one another and form chains; the Ta polyhedra share edges with one another and form chains; no two Tl share an anion; no two Cu share an anion. All the bonds between cations and anions together form a three-dimensional network.

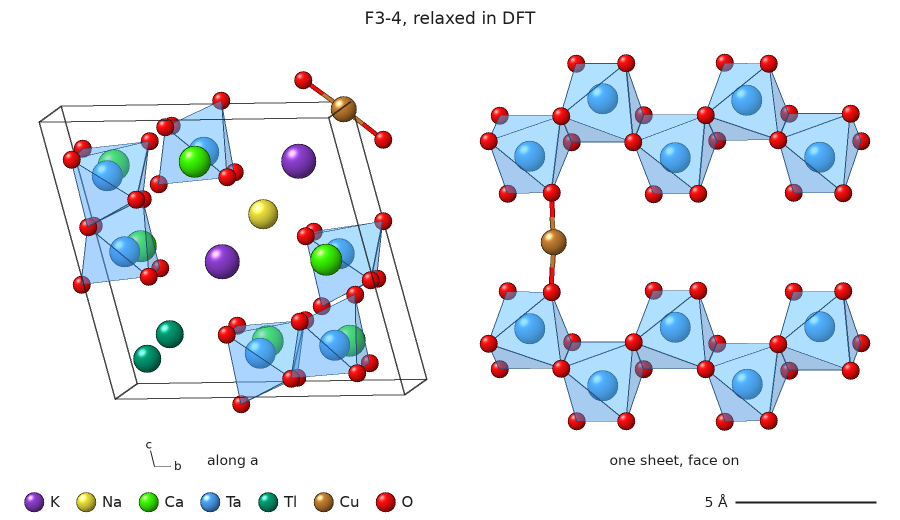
F3-4, relaxed in DFT, seen along a (left) and as one sheet, face on (right), with its conventional cell outlined. Polyhedra are drawn round Ta, and the bonds of K, Na, Ca and Tl are left out.

Volume 15.81 Å³/atom. Energy +10.7 meV/atom above DFT's lowest, where the learned potential had +2.3 above its own lowest of these.
On the final k-mesh, 4×3×3, the largest force is 0.048 eV/Å.
The gap is 2.31 eV, and the smallest direct one 2.49 eV.
The valence top lies at k = (0.500, 0.000, 0.000) in the calculated cell's axes, and is 47% Cu d, 23% O p, 15% Tl s and 10% Cu s. Its inverse masses along x, y and z are 0.40, 0.21 and 0.20 per electron mass.
The conduction bottom lies at k = (0.000, 0.000, 0.000) in the calculated cell's axes, and is 48% Tl p, 19% O p, 11% Ta d, 9% Cu d and 4% Tl s. Its inverse masses along x, y and z are 3.75, 0.15 and 0.13 per electron mass.
The relaxation and the bands in r²SCAN+rVV10 took 7744 s on 16 CPU cores (AMD EPYC).
In our DFT code, on that code's own k-mesh, r²SCAN without rVV10 gives a gap of 2.38 eV and the hybrid with 22.5% exact exchange 3.73 eV. That share is 1/ε∞, with ε∞ = 4.44 from r²SCAN's linear response for S98, since this one's own ε∞ wasn't calculated. Adding the shift gives 3.66 eV.
The density of states per eV and atom, smeared by 0.1 eV, against the energy in eV from the valence top. An orbital's share counts only what lies in the atoms' spheres. Energies with no states are left out. Columns: total, O p, Ca d, Cu d, Ta d.
-6.2: 0.08 0.02 0.00 0.00 0.00
-6.0: 0.11 0.03 0.00 0.00 0.01
-5.8: 0.11 0.05 0.00 0.01 0.01
-5.6: 0.17 0.06 0.00 0.01 0.01
-5.4: 0.08 0.03 0.00 0.00 0.01
-5.2: 0.30 0.13 0.00 0.00 0.04
-5.0: 0.65 0.33 0.00 0.00 0.10
-4.8: 0.84 0.43 0.01 0.00 0.14
-4.6: 0.78 0.40 0.01 0.01 0.13
-4.4: 0.77 0.40 0.01 0.01 0.11
-4.2: 0.55 0.29 0.01 0.01 0.07
-4.0: 0.55 0.29 0.01 0.01 0.06
-3.8: 0.59 0.32 0.01 0.01 0.07
-3.6: 0.56 0.30 0.01 0.01 0.06
-3.4: 0.68 0.37 0.01 0.02 0.08
-3.2: 0.71 0.40 0.01 0.01 0.08
-3.0: 0.81 0.47 0.01 0.01 0.07
-2.8: 0.72 0.43 0.01 0.01 0.05
-2.6: 0.85 0.51 0.01 0.01 0.05
-2.4: 0.83 0.52 0.01 0.01 0.04
-2.2: 0.83 0.53 0.01 0.02 0.03
-2.0: 0.96 0.63 0.01 0.01 0.02
-1.8: 1.00 0.67 0.01 0.02 0.02
-1.6: 1.10 0.75 0.01 0.02 0.01
-1.4: 1.52 1.02 0.02 0.07 0.01
-1.2: 1.31 0.84 0.01 0.15 0.01
-1.0: 0.37 0.16 0.00 0.14 0.00
-0.8: 0.16 0.05 0.00 0.05 0.00
-0.6: 0.08 0.02 0.00 0.03 0.00
-0.4: 0.11 0.03 0.00 0.07 0.00
-0.2: 0.44 0.10 0.00 0.25 0.01
0.0: 0.15 0.03 0.00 0.07 0.00
2.2: 0.02 0.00 0.00 0.00 0.00
2.4: 0.04 0.00 0.00 0.00 0.00
3.0: 0.08 0.01 0.00 0.00 0.01
3.2: 0.03 0.00 0.00 0.00 0.00
3.6: 0.08 0.01 0.00 0.01 0.02
3.8: 0.27 0.02 0.00 0.01 0.07
4.0: 0.25 0.02 0.01 0.00 0.07
4.2: 0.30 0.03 0.01 0.00 0.09
4.4: 0.50 0.06 0.02 0.00 0.24
4.6: 0.83 0.11 0.02 0.00 0.40
4.8: 0.92 0.14 0.03 0.00 0.45
5.0: 0.84 0.13 0.03 0.00 0.41
5.2: 0.61 0.10 0.02 0.00 0.28
5.4: 0.49 0.08 0.02 0.00 0.23
5.6: 0.39 0.06 0.02 0.00 0.15
5.8: 0.33 0.05 0.02 0.00 0.08
6.0: 0.19 0.02 0.01 0.00 0.04
6.2: 0.11 0.01 0.01 0.00 0.01
6.4: 0.28 0.03 0.04 0.00 0.03
6.6: 0.33 0.02 0.07 0.00 0.04
6.8: 0.45 0.04 0.12 0.00 0.05
7.0: 0.78 0.06 0.26 0.00 0.08
7.2: 0.77 0.06 0.30 0.00 0.07
7.4: 0.62 0.04 0.22 0.00 0.06
7.6: 0.54 0.03 0.19 0.00 0.05

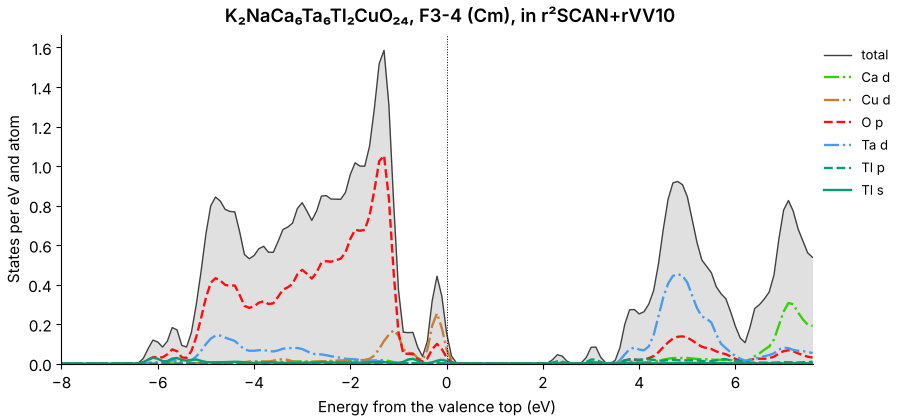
Density of states of F3-4, smeared by 0.1 eV. The gap on the k-mesh is 2.31 eV. The valence top has most weight on Cu d, and the conduction bottom on Tl p. No bands along a path were calculated for this cell of 42 atoms.

S18, an ordered state, has 42 atoms in the cell that was calculated.
Relaxed:
P1; a 8.115, b 8.545, c 10.735, α 71.0, β 70.0, γ 78.0
K 0.059 0.498 0.708
K 0.839 0.497 0.127
Na 0.279 0.509 0.180
Ca 0.576 0.136 0.350
Ca 0.444 0.845 0.249
Ca 0.906 0.135 0.685
Ca 0.774 0.854 0.582
Ca 0.250 0.148 0.011
Ca 0.115 0.849 0.912
Ta 0.746 0.123 0.021
Ta 0.609 0.860 0.915
Ta 0.084 0.124 0.346
Ta 0.950 0.869 0.237
Ta 0.412 0.121 0.685
Ta 0.270 0.864 0.580
Tl 0.527 0.486 0.894
Tl 0.555 0.492 0.583
Cu 0.933 0.495 0.438
O 0.317 0.053 0.373
O 0.829 0.929 0.909
O 0.985 0.279 0.455
O 0.535 0.701 0.086
O 0.804 0.281 0.846
O 0.359 0.705 0.478
O 0.527 0.049 0.028
O 0.710 0.928 0.220
O 0.649 0.048 0.712
O 0.168 0.944 0.231
O 0.319 0.282 0.782
O 0.897 0.715 0.419
O 0.140 0.290 0.178
O 0.718 0.704 0.810
O 0.862 0.055 0.355
O 0.036 0.939 0.553
O 0.985 0.056 0.043
O 0.494 0.932 0.569
O 0.646 0.278 0.122
O 0.211 0.710 0.751
O 0.482 0.278 0.511
O 0.048 0.707 0.142
O 0.190 0.055 0.693
O 0.374 0.934 0.887
K has 4 O at 2.62–3.02 Å; Na has 3 O at 2.31–2.63 Å; Ca has 6 O at 2.25–2.46 Å; Ta has 6 O at 1.85–2.24 Å; Tl has 3 O at 2.41–2.86 Å; Cu has 2 O at 1.77–1.79 Å.
By those neighbours, no two K share an anion; no two Na share an anion; the Ca polyhedra share edges with one another and form chains; the Ta polyhedra share edges with one another and form chains; no two Tl share an anion; no two Cu share an anion. All the bonds between cations and anions together form a three-dimensional network.
Volume 15.65 Å³/atom. Energy +12.7 meV/atom above DFT's lowest, where the learned potential had +3.4 above its own lowest of these.
On the final k-mesh, 3×3×3, the largest force is 0.037 eV/Å.
The gap is 3.05 eV, and the smallest direct one 3.09 eV.
The valence top lies at k = (0.000, 0.333, 0.333) in the calculated cell's axes, and is 42% Cu d, 25% O p, 18% Tl s and 8% Cu s. Its inverse masses along x, y and z are 0.16, 0.09 and 0.07 per electron mass.
The conduction bottom lies at k = (0.000, 0.000, 0.000) in the calculated cell's axes, and is 34% Tl p, 17% Ta d, 17% O p, 9% Cu d and 5% O s. Its inverse masses along x, y and z are 0.16, 0.27 and 0.78 per electron mass.
The relaxation and the bands in r²SCAN+rVV10 took 7542 s on 16 CPU cores (Intel(R) Xeon(R) Processor).
In our DFT code, on that code's own k-mesh, r²SCAN without rVV10 gives a gap of 3.08 eV and the hybrid with 22.5% exact exchange 4.53 eV. That share is 1/ε∞, with ε∞ = 4.44 from r²SCAN's linear response for S98, since this one's own ε∞ wasn't calculated. Adding the shift gives 4.50 eV.

S19, an ordered state, has 42 atoms in the cell that was calculated.
Relaxed:
P1; a 8.144, b 9.058, c 10.407, α 111.4, β 103.5, γ 103.3
K 0.423 0.358 0.371
K 0.999 0.498 0.491
Na 0.863 0.034 0.044
Ca 0.472 0.124 0.769
Ca 0.486 0.804 0.157
Ca 0.138 0.460 0.099
Ca 0.150 0.134 0.495
Ca 0.803 0.793 0.438
Ca 0.818 0.481 0.825
Ta 0.305 0.797 0.427
Ta 0.320 0.462 0.829
Ta 0.973 0.134 0.763
Ta 0.989 0.803 0.169
Ta 0.647 0.475 0.101
Ta 0.654 0.134 0.503
Tl 0.548 0.705 0.713
Tl 0.177 0.914 0.906
Cu 0.596 0.160 0.159
O 0.738 0.170 0.726
O 0.080 0.417 0.847
O 0.028 0.177 0.961
O 0.404 0.699 0.907
O 0.237 0.562 0.349
O 0.594 0.092 0.299
O 0.545 0.852 0.411
O 0.220 0.765 0.198
O 0.409 0.501 0.063
O 0.746 0.744 0.185
O 0.696 0.506 0.295
O 0.054 0.039 0.247
O 0.918 0.901 0.687
O 0.274 0.422 0.631
O 0.214 0.188 0.746
O 0.884 0.095 0.532
O 0.071 0.833 0.394
O 0.412 0.080 0.516
O 0.350 0.838 0.626
O 0.722 0.367 0.574
O 0.596 0.231 0.018
O 0.927 0.771 0.970
O 0.883 0.527 0.077
O 0.553 0.423 0.867
K has 5 O at 2.69–3.25 Å (uncounted ones from 3.24); Na has 3 O at 2.19–2.44 Å; Ca has 6 O at 2.26–2.48 Å; Ta has 6 O at 1.85–2.25 Å; Tl has 3 or 4 O at 2.43–2.98 Å; Cu has 2 O at 1.79–1.80 Å.
By those neighbours, the K polyhedra share edges with one another and form chains; no two Na share an anion; the Ca polyhedra share edges with one another and form chains; the Ta polyhedra share edges with one another and form chains; the Tl polyhedra share corners with one another and form isolated groups; no two Cu share an anion. All the bonds between cations and anions together form a three-dimensional network.
Volume 15.50 Å³/atom. Energy +13.0 meV/atom above DFT's lowest, where the learned potential had +3.9 above its own lowest of these.
On the final k-mesh, 3×3×3, the largest force is 0.038 eV/Å.
The gap is 3.43 eV, and the smallest direct one 3.44 eV.
The valence top lies at k = (0.000, 0.000, 0.000) in the calculated cell's axes, and is 68% Cu d and 28% O p. Its inverse masses along x, y and z are 0.04, 0.15 and 0.16 per electron mass.
The conduction bottom lies at k = (0.333, 0.000, 0.333) in the calculated cell's axes, and is 28% Tl p, 18% O p, 16% Ta d, 10% Cu d and 7% K s. Its inverse masses along x, y and z are 0.15, 0.21 and 0.14 per electron mass.
The relaxation and the bands in r²SCAN+rVV10 took 6776 s on 16 CPU cores (AMD EPYC).
In our DFT code, on that code's own k-mesh, r²SCAN without rVV10 gives a gap of 3.49 eV and the hybrid with 22.5% exact exchange 5.15 eV. That share is 1/ε∞, with ε∞ = 4.44 from r²SCAN's linear response for S98, since this one's own ε∞ wasn't calculated. Adding the shift gives 5.09 eV.

S2, an ordered state, has 42 atoms in the cell that was calculated.
Its relaxation, from the learned potential's structure, with the volume in Å³/atom, the pressure in GPa, the largest force in eV/Å and the energy in meV/atom above the last step's:
15.913 +0.10 0.325 +0.58
15.597 +1.52 0.328 +1.24
15.819 +0.01 0.023 0.00
Relaxed:
Cm; a 11.009, b 16.240, c 8.139, α 90.0, β 114.0, γ 90.0
K 2a 0.057 0.000 0.911
K 2a 0.503 0.000 0.131
Na 2a 0.282 0.000 0.353
Ca 4b 0.263 0.176 0.762
Ca 4b 0.594 0.180 0.431
Ca 4b 0.428 0.677 0.097
Ta 4b 0.263 0.815 0.260
Ta 4b 0.432 0.689 0.599
Ta 4b 0.595 0.814 0.933
Tl 2a 0.609 0.000 0.752
Tl 2a 0.982 0.000 0.400
Cu 2a 0.780 0.000 0.536
O 4b 0.564 0.606 0.655
O 4b 0.436 0.720 0.834
O 4b 0.422 0.720 0.360
O 4b 0.788 0.109 0.535
O 4b 0.272 0.779 0.499
O 4b 0.254 0.779 0.025
O 4b 0.458 0.892 0.869
O 4b 0.401 0.108 0.318
O 4b 0.128 0.106 0.202
O 4b 0.603 0.779 0.167
O 4b 0.586 0.777 0.693
O 4b 0.731 0.108 0.985
K has 4 O at 2.65–2.84 Å; Na has 4 O at 2.27–2.38 Å; Ca has 6 O at 2.26–2.43 Å; Ta has 6 O at 1.87–2.22 Å; Tl has 2 or 4 O at 2.53–2.83 Å; Cu has 2 O at 1.78 Å.
By those neighbours, no two K share an anion; no two Na share an anion; the Ca polyhedra share edges with one another and form chains; the Ta polyhedra share edges with one another and form chains; no two Tl share an anion; no two Cu share an anion. All the bonds between cations and anions together form a three-dimensional network.

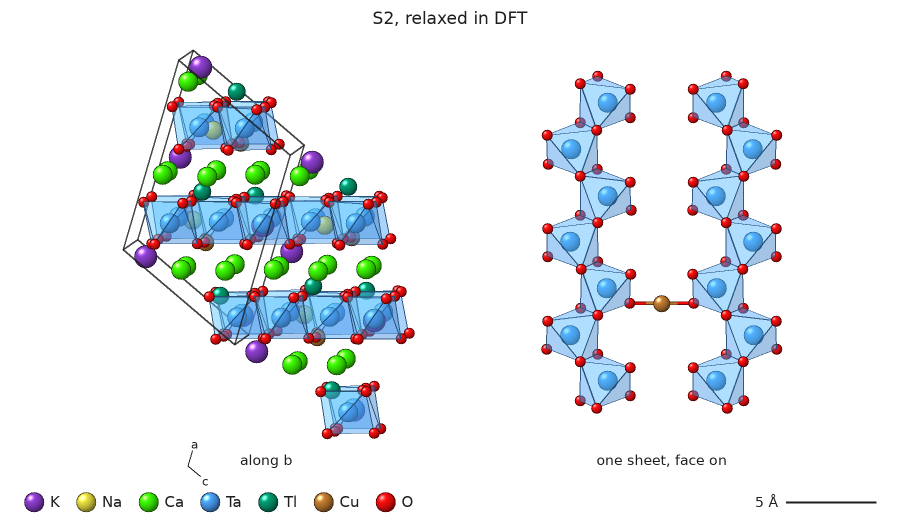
S2, relaxed in DFT, seen along b (left) and as one sheet, face on (right), with its conventional cell outlined. Polyhedra are drawn round Ta, and the bonds of K, Na, Ca and Tl are left out.

Volume 15.82 Å³/atom. Energy +9.1 meV/atom above DFT's lowest, where the learned potential had +0.9 above its own lowest of these.
On the final k-mesh, 3×3×3, the largest force is 0.020 eV/Å.
The gap is 3.39 eV, and direct to within 0.005 eV.
The valence top lies at k = (-0.333, 0.333, 0.000) in the calculated cell's axes, and is 39% Cu d, 28% O p, 19% Tl s and 7% Cu s. Its inverse masses along x, y and z are 0.09, 0.06 and 0.08 per electron mass.
The conduction bottom lies at k = (0.000, 0.333, 0.333) in the calculated cell's axes, and is 33% Tl p, 22% Ta d, 17% O p, 5% Cu p and 5% Cu d. Its inverse masses along x, y and z are 0.70, 0.15 and 0.18 per electron mass.
The relaxation and the bands in r²SCAN+rVV10 took 5176 s on 16 CPU cores (AMD EPYC).
In our DFT code, on that code's own k-mesh, r²SCAN without rVV10 gives a gap of 3.45 eV and the hybrid with 22.5% exact exchange 4.93 eV. That share is 1/ε∞, with ε∞ = 4.44 from r²SCAN's linear response for S98, since this one's own ε∞ wasn't calculated. Adding the shift gives 4.87 eV.
The density of states per eV and atom, smeared by 0.1 eV, against the energy in eV from the valence top. An orbital's share counts only what lies in the atoms' spheres. Energies with no states are left out. Columns: total, O p, Ca d, Cu d, Ta d, Tl s.
-5.8: 0.11 0.05 0.00 0.01 0.01 0.01
-5.6: 0.12 0.06 0.00 0.01 0.01 0.01
-5.4: 0.07 0.02 0.00 0.00 0.01 0.02
-5.2: 0.26 0.08 0.00 0.01 0.02 0.06
-5.0: 0.31 0.13 0.00 0.01 0.03 0.03
-4.8: 0.60 0.30 0.00 0.00 0.09 0.01
-4.6: 0.87 0.45 0.01 0.00 0.15 0.01
-4.4: 0.77 0.39 0.01 0.01 0.13 0.01
-4.2: 0.78 0.40 0.01 0.01 0.11 0.01
-4.0: 0.59 0.31 0.01 0.01 0.08 0.01
-3.8: 0.50 0.26 0.01 0.01 0.06 0.00
-3.6: 0.58 0.31 0.01 0.01 0.07 0.01
-3.4: 0.60 0.32 0.01 0.02 0.07 0.01
-3.2: 0.66 0.36 0.01 0.02 0.07 0.00
-3.0: 0.67 0.38 0.01 0.01 0.07 0.00
-2.8: 0.79 0.45 0.01 0.01 0.07 0.00
-2.6: 0.83 0.49 0.01 0.01 0.06 0.01
-2.4: 0.80 0.49 0.01 0.01 0.04 0.00
-2.2: 0.82 0.51 0.01 0.01 0.04 0.00
-2.0: 0.82 0.53 0.01 0.01 0.03 0.01
-1.8: 0.94 0.62 0.01 0.02 0.02 0.00
-1.6: 1.07 0.71 0.01 0.02 0.02 0.01
-1.4: 1.10 0.74 0.01 0.04 0.01 0.01
-1.2: 1.57 1.01 0.02 0.14 0.01 0.00
-1.0: 1.28 0.76 0.01 0.22 0.01 0.01
-0.8: 0.45 0.24 0.00 0.07 0.00 0.02
-0.6: 0.12 0.06 0.00 0.01 0.00 0.01
-0.4: 0.02 0.01 0.00 0.01 0.00 0.00
-0.2: 0.31 0.08 0.00 0.18 0.00 0.01
0.0: 0.36 0.09 0.00 0.17 0.01 0.03
0.2: 0.03 0.01 0.00 0.01 0.00 0.00
3.2: 0.01 0.00 0.00 0.00 0.00 0.00
3.4: 0.14 0.01 0.00 0.00 0.01 0.00
3.6: 0.09 0.01 0.00 0.00 0.01 0.00
3.8: 0.14 0.01 0.00 0.01 0.04 0.00
4.0: 0.25 0.02 0.00 0.01 0.05 0.00
4.2: 0.20 0.01 0.00 0.00 0.05 0.00
4.4: 0.33 0.03 0.01 0.00 0.12 0.00
4.6: 0.58 0.07 0.02 0.00 0.26 0.00
4.8: 0.66 0.08 0.02 0.00 0.31 0.00
5.0: 0.92 0.14 0.03 0.00 0.44 0.00
5.2: 0.87 0.14 0.03 0.00 0.43 0.00
5.4: 0.65 0.10 0.02 0.00 0.29 0.00
5.6: 0.63 0.10 0.03 0.00 0.27 0.00
5.8: 0.47 0.08 0.02 0.00 0.19 0.00
6.0: 0.17 0.03 0.01 0.00 0.05 0.00
6.2: 0.08 0.01 0.01 0.00 0.01 0.00
6.4: 0.10 0.01 0.01 0.00 0.01 0.00
6.6: 0.30 0.02 0.04 0.00 0.04 0.00
6.8: 0.49 0.04 0.11 0.00 0.05 0.00
7.0: 0.55 0.04 0.15 0.00 0.06 0.00
7.2: 0.69 0.05 0.24 0.00 0.07 0.00
7.4: 0.74 0.06 0.27 0.00 0.07 0.00
7.6: 0.65 0.05 0.23 0.00 0.07 0.00
7.8: 0.52 0.03 0.19 0.00 0.05 0.00
8.0: 0.46 0.03 0.18 0.00 0.04 0.00

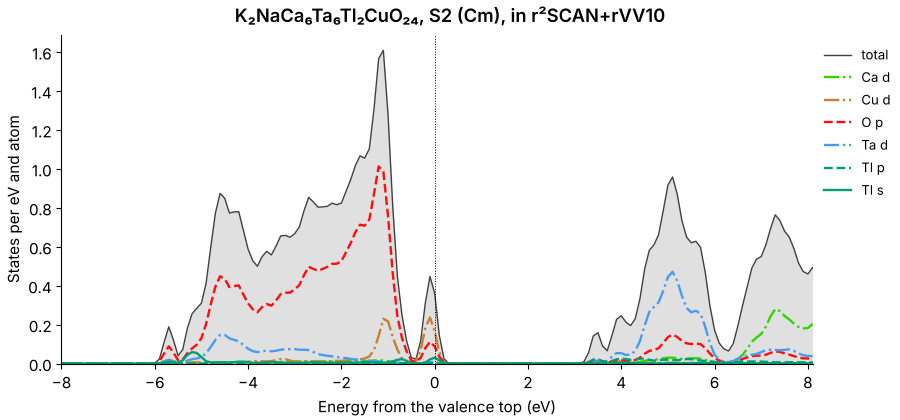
Density of states of S2, smeared by 0.1 eV. The gap on the k-mesh is 3.39 eV. The valence top has most weight on Cu d, and the conduction bottom on Tl p. No bands along a path were calculated for this cell of 42 atoms.

S20, an ordered state of polymorph S26, has 42 atoms in the cell that was calculated.
Relaxed:
Cm; a 10.999, b 16.298, c 8.136, α 90.0, β 114.0, γ 90.0
K 2a 0.517 0.000 0.520
K 2a 0.032 0.000 0.255
Na 2a 0.277 0.000 0.694
Ca 4b 0.455 0.320 0.484
Ca 4b 0.284 0.824 0.143
Ca 4b 0.621 0.822 0.816
Ta 4b 0.617 0.811 0.312
Ta 4b 0.451 0.313 0.977
Ta 4b 0.286 0.815 0.643
Tl 2a 0.542 0.000 0.064
Tl 2a 0.944 0.000 0.790
Cu 2a 0.769 0.000 0.384
O 4b 0.447 0.278 0.744
O 4b 0.614 0.221 0.078
O 4b 0.588 0.392 0.043
O 4b 0.760 0.109 0.375
O 4b 0.484 0.893 0.250
O 4b 0.148 0.108 0.570
O 4b 0.626 0.780 0.549
O 4b 0.461 0.723 0.217
O 4b 0.278 0.777 0.408
O 4b 0.422 0.894 0.702
O 4b 0.816 0.892 0.913
O 4b 0.293 0.219 0.880
K has 4 O at 2.70–2.94 Å; Na has 4 O at 2.23–2.34 Å; Ca has 6 O at 2.26–2.43 Å; Ta has 6 O at 1.87–2.23 Å; Tl has 2 or 4 O at 2.55–2.68 Å; Cu has 2 O at 1.78 Å.
By those neighbours, no two K share an anion; no two Na share an anion; the Ca polyhedra share edges with one another and form chains; the Ta polyhedra share edges with one another and form chains; no two Tl share an anion; no two Cu share an anion. All the bonds between cations and anions together form a three-dimensional network.
Volume 15.86 Å³/atom. Energy +11.8 meV/atom above DFT's lowest, where the learned potential had +4.0 above its own lowest of these.
On the final k-mesh, 3×3×3, the largest force is 0.031 eV/Å.
The gap is 3.27 eV, and direct.
The valence top lies at k = (0.000, 0.333, 0.333) in the calculated cell's axes, and is 37% Cu d, 29% O p, 19% Tl s and 7% Cu s. Its inverse masses along x, y and z are 0.08, 0.24 and 0.27 per electron mass.
The conduction bottom lies at k = (0.000, 0.333, 0.333) in the calculated cell's axes, and is 36% Tl p, 19% Ta d, 17% O p, 8% Cu d and 5% Cu p. Its inverse masses along x, y and z are 0.16, 0.05 and 0.34 per electron mass.
The relaxation and the bands in r²SCAN+rVV10 took 3545 s on 16 CPU cores (Intel(R) Xeon(R) Processor).
In our DFT code, on that code's own k-mesh, r²SCAN without rVV10 gives a gap of 3.31 eV and the hybrid with 22.5% exact exchange 4.78 eV. That share is 1/ε∞, with ε∞ = 4.44 from r²SCAN's linear response for S98, since this one's own ε∞ wasn't calculated. Adding the shift gives 4.74 eV.

S26, an ordered state, has 42 atoms in the cell that was calculated.
Relaxed:
Cm; a 10.997, b 16.294, c 8.139, α 90.0, β 114.1, γ 90.0
K 2a 0.527 0.000 0.529
K 2a 0.998 0.000 0.225
Na 2a 0.281 0.000 0.678
Ca 4b 0.458 0.320 0.489
Ca 4b 0.287 0.825 0.150
Ca 4b 0.624 0.822 0.823
Ta 4b 0.619 0.811 0.317
Ta 4b 0.453 0.314 0.983
Ta 4b 0.289 0.814 0.649
Tl 2a 0.543 0.000 0.067
Tl 2a 0.978 0.000 0.797
Cu 2a 0.771 0.000 0.390
O 4b 0.449 0.279 0.749
O 4b 0.296 0.781 0.887
O 4b 0.590 0.393 0.045
O 4b 0.763 0.109 0.380
O 4b 0.280 0.777 0.414
O 4b 0.150 0.109 0.580
O 4b 0.629 0.781 0.555
O 4b 0.464 0.723 0.223
O 4b 0.616 0.221 0.084
O 4b 0.425 0.893 0.705
O 4b 0.819 0.892 0.925
O 4b 0.487 0.107 0.256
K has 4 or 6 O at 2.71–3.22 Å; Na has 4 O at 2.22–2.31 Å; Ca has 6 O at 2.26–2.44 Å; Ta has 6 O at 1.86–2.23 Å; Tl has 2 or 4 O at 2.55–2.95 Å; Cu has 2 O at 1.78 Å.
By those neighbours, no two K share an anion; no two Na share an anion; the Ca polyhedra share edges with one another and form chains; the Ta polyhedra share edges with one another and form chains; no two Tl share an anion; no two Cu share an anion. All the bonds between cations and anions together form a three-dimensional network.
Volume 15.85 Å³/atom. Energy +12.3 meV/atom above DFT's lowest, where the learned potential had +4.2 above its own lowest of these.
On the final k-mesh, 3×3×3, the largest force is 0.030 eV/Å.
The gap is 3.28 eV, and direct.
The valence top lies at k = (0.000, 0.333, 0.333) in the calculated cell's axes, and is 38% Cu d, 29% O p, 18% Tl s and 8% Cu s. Its inverse masses along x, y and z are 0.08, 0.20 and 0.27 per electron mass.
The conduction bottom lies at k = (0.000, 0.333, 0.333) in the calculated cell's axes, and is 38% Tl p, 18% Ta d, 18% O p, 7% Cu d and 4% Cu p. Its inverse masses along x, y and z are 0.20, 0.06 and 0.37 per electron mass.
The relaxation and the bands in r²SCAN+rVV10 took 5000 s on 16 CPU cores (AMD EPYC).
In our DFT code, on that code's own k-mesh, r²SCAN without rVV10 gives a gap of 3.33 eV and the hybrid with 22.5% exact exchange 4.81 eV. That share is 1/ε∞, with ε∞ = 4.44 from r²SCAN's linear response for S98, since this one's own ε∞ wasn't calculated. Adding the shift gives 4.77 eV.

S5, an ordered state, has 42 atoms in the cell that was calculated.
Its relaxation, from the learned potential's structure, with the volume in Å³/atom, the pressure in GPa, the largest force in eV/Å and the energy in meV/atom above the last step's:
15.912 +0.09 0.338 +0.61
15.596 +1.48 0.345 +1.18
15.815 +0.03 0.016 0.00
Relaxed:
P1; a 8.139, b 8.524, c 10.699, α 74.6, β 70.0, γ 76.6
K 0.986 0.498 0.862
K 0.213 0.498 0.417
Na 0.429 0.498 0.638
Ca 0.587 0.145 0.344
Ca 0.473 0.852 0.225
Ca 0.915 0.146 0.678
Ca 0.796 0.851 0.562
Ca 0.262 0.139 0.008
Ca 0.138 0.859 0.889
Ta 0.759 0.127 0.013
Ta 0.635 0.870 0.889
Ta 0.091 0.121 0.351
Ta 0.964 0.876 0.226
Ta 0.419 0.128 0.680
Ta 0.297 0.869 0.558
Tl 0.776 0.500 0.338
Tl 0.502 0.500 0.968
Cu 0.116 0.499 0.137
O 0.330 0.059 0.366
O 0.852 0.939 0.885
O 0.986 0.286 0.455
O 0.578 0.714 0.052
O 0.808 0.283 0.851
O 0.398 0.711 0.448
O 0.542 0.055 0.019
O 0.727 0.938 0.207
O 0.661 0.059 0.698
O 0.184 0.941 0.222
O 0.310 0.284 0.791
O 0.918 0.712 0.386
O 0.141 0.279 0.181
O 0.735 0.714 0.779
O 0.873 0.054 0.351
O 0.056 0.943 0.534
O 0.999 0.055 0.035
O 0.513 0.939 0.552
O 0.653 0.283 0.124
O 0.239 0.714 0.720
O 0.471 0.288 0.517
O 0.073 0.718 0.109
O 0.203 0.058 0.682
O 0.393 0.942 0.869
K has 4 O at 2.64–2.83 Å; Na has 4 O at 2.26–2.38 Å; Ca has 6 O at 2.25–2.45 Å; Ta has 6 O at 1.87–2.24 Å; Tl has 2 or 4 O at 2.51–2.86 Å; Cu has 2 O at 1.78 Å.
By those neighbours, no two K share an anion; no two Na share an anion; the Ca polyhedra share edges with one another and form chains; the Ta polyhedra share edges with one another and form chains; no two Tl share an anion; no two Cu share an anion. All the bonds between cations and anions together form a three-dimensional network.

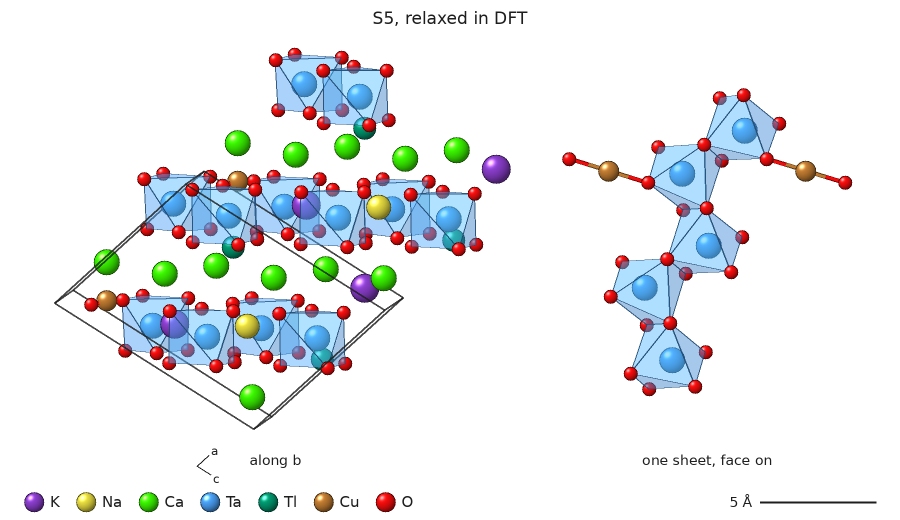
S5, relaxed in DFT, seen along b (left) and as one sheet, face on (right), with its conventional cell outlined. Polyhedra are drawn round Ta, and the bonds of K, Na, Ca and Tl are left out.

Volume 15.82 Å³/atom. Energy +9.6 meV/atom above DFT's lowest, where the learned potential had +1.4 above its own lowest of these.
On the final k-mesh, 3×3×3, the largest force is 0.017 eV/Å.
The gap is 3.34 eV, and the smallest direct one 3.38 eV.
The valence top lies at k = (0.333, -0.333, 0.333) in the calculated cell's axes, and is 36% Cu d, 30% O p, 20% Tl s and 7% Cu s. Its inverse masses along x, y and z are 0.14, 0.22 and 0.03 per electron mass.
The conduction bottom lies at k = (0.000, 0.000, 0.333) in the calculated cell's axes, and is 34% Tl p, 19% Ta d, 18% O p, 5% Cu p and 5% K s. Its inverse masses along x, y and z are 0.33, 0.15 and 0.62 per electron mass.
The relaxation and the bands in r²SCAN+rVV10 took 11397 s on 16 CPU cores (AMD EPYC).
In our DFT code, on that code's own k-mesh, r²SCAN without rVV10 gives a gap of 3.38 eV and the hybrid with 22.5% exact exchange 4.85 eV. That share is 1/ε∞, with ε∞ = 4.44 from r²SCAN's linear response for S98, since this one's own ε∞ wasn't calculated. Adding the shift gives 4.82 eV.
The density of states per eV and atom, smeared by 0.1 eV, against the energy in eV from the valence top. An orbital's share counts only what lies in the atoms' spheres. Energies with no states are left out. Columns: total, O p, Ca d, Cu d, Ta d.
-6.0: 0.01 0.00 0.00 0.00 0.00
-5.8: 0.17 0.08 0.00 0.02 0.02
-5.6: 0.06 0.03 0.00 0.01 0.01
-5.4: 0.13 0.04 0.00 0.00 0.01
-5.2: 0.22 0.07 0.00 0.00 0.02
-5.0: 0.43 0.20 0.00 0.01 0.05
-4.8: 0.67 0.34 0.00 0.00 0.10
-4.6: 0.64 0.33 0.00 0.00 0.10
-4.4: 0.79 0.40 0.01 0.01 0.13
-4.2: 0.83 0.43 0.01 0.01 0.13
-4.0: 0.60 0.31 0.01 0.01 0.08
-3.8: 0.47 0.25 0.01 0.01 0.05
-3.6: 0.66 0.35 0.01 0.02 0.07
-3.4: 0.58 0.31 0.01 0.02 0.06
-3.2: 0.59 0.33 0.01 0.02 0.06
-3.0: 0.72 0.41 0.01 0.01 0.08
-2.8: 0.77 0.45 0.01 0.01 0.07
-2.6: 0.78 0.46 0.01 0.01 0.05
-2.4: 0.88 0.53 0.01 0.01 0.05
-2.2: 0.83 0.51 0.01 0.01 0.04
-2.0: 0.84 0.54 0.01 0.01 0.03
-1.8: 0.97 0.64 0.01 0.02 0.02
-1.6: 1.12 0.75 0.01 0.02 0.02
-1.4: 1.07 0.72 0.01 0.05 0.01
-1.2: 1.35 0.83 0.01 0.18 0.01
-1.0: 1.29 0.78 0.01 0.19 0.01
-0.8: 0.52 0.31 0.01 0.05 0.00
-0.6: 0.09 0.05 0.00 0.01 0.00
-0.4: 0.06 0.02 0.00 0.04 0.00
-0.2: 0.39 0.10 0.00 0.23 0.01
0.0: 0.25 0.06 0.00 0.10 0.01
0.2: 0.02 0.00 0.00 0.01 0.00
3.2: 0.02 0.00 0.00 0.00 0.00
3.4: 0.17 0.01 0.00 0.01 0.02
3.6: 0.07 0.01 0.00 0.00 0.01
3.8: 0.19 0.01 0.00 0.01 0.05
4.0: 0.22 0.01 0.00 0.01 0.04
4.2: 0.23 0.02 0.00 0.00 0.06
4.4: 0.37 0.04 0.01 0.00 0.14
4.6: 0.55 0.06 0.02 0.00 0.24
4.8: 0.77 0.10 0.03 0.00 0.38
5.0: 0.87 0.13 0.03 0.00 0.42
5.2: 0.79 0.12 0.03 0.00 0.38
5.4: 0.67 0.11 0.03 0.00 0.30
5.6: 0.60 0.10 0.03 0.00 0.25
5.8: 0.46 0.08 0.02 0.00 0.18
6.0: 0.16 0.03 0.01 0.00 0.05
6.2: 0.08 0.01 0.01 0.00 0.01
6.4: 0.11 0.01 0.01 0.00 0.01
6.6: 0.32 0.03 0.05 0.00 0.04
6.8: 0.49 0.04 0.11 0.00 0.04
7.0: 0.54 0.04 0.15 0.00 0.06
7.2: 0.74 0.06 0.26 0.00 0.07
7.4: 0.71 0.06 0.26 0.00 0.07
7.6: 0.63 0.04 0.22 0.00 0.07
7.8: 0.53 0.03 0.20 0.00 0.05
8.0: 0.44 0.03 0.17 0.00 0.04

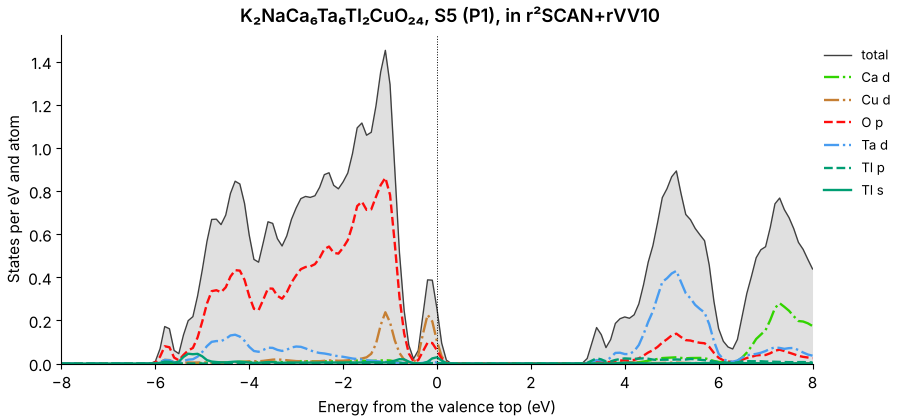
Density of states of S5, smeared by 0.1 eV. The gap on the k-mesh is 3.34 eV. The valence top has most weight on Cu d, and the conduction bottom on Tl p. No bands along a path were calculated for this cell of 42 atoms.

S7, an ordered state of polymorph S5, has 42 atoms in the cell that was calculated.
Its relaxation, from the learned potential's structure, with the volume in Å³/atom, the pressure in GPa, the largest force in eV/Å and the energy in meV/atom above the last step's:
15.899 +0.09 0.354 +0.74
15.583 +1.52 0.353 +1.18
15.787 +0.03 0.022 0.00
Relaxed:
P1; a 8.137, b 8.519, c 10.679, α 74.6, β 70.2, γ 76.6
K 0.071 0.252 0.854
K 0.528 0.248 0.929
Na 0.851 0.251 0.636
Ca 0.471 0.900 0.716
Ca 0.014 0.607 0.272
Ca 0.132 0.893 0.391
Ca 0.684 0.609 0.935
Ca 0.804 0.890 0.055
Ca 0.353 0.603 0.601
Ta 0.511 0.621 0.265
Ta 0.307 0.875 0.052
Ta 0.183 0.625 0.927
Ta 0.970 0.880 0.724
Ta 0.846 0.622 0.602
Ta 0.636 0.876 0.389
Tl 0.777 0.248 0.306
Tl 0.316 0.250 0.383
Cu 0.151 0.250 0.148
O 0.354 0.036 0.892
O 0.088 0.808 0.058
O 0.545 0.810 0.074
O 0.200 0.031 0.170
O 0.954 0.469 0.490
O 0.273 0.693 0.245
O 0.729 0.690 0.263
O 0.130 0.469 0.098
O 0.027 0.033 0.561
O 0.753 0.810 0.728
O 0.212 0.808 0.746
O 0.863 0.040 0.834
O 0.616 0.464 0.154
O 0.941 0.690 0.913
O 0.399 0.693 0.928
O 0.790 0.460 0.764
O 0.689 0.035 0.225
O 0.419 0.806 0.394
O 0.875 0.810 0.410
O 0.528 0.038 0.497
O 0.286 0.465 0.822
O 0.606 0.694 0.581
O 0.063 0.691 0.600
O 0.458 0.462 0.428
K has 4 O at 2.68–2.91 Å; Na has 4 O at 2.20–2.40 Å; Ca has 6 O at 2.25–2.47 Å; Ta has 6 O at 1.86–2.22 Å; Tl has 2 or 4 O at 2.54–2.92 Å; Cu has 2 O at 1.79 Å.
By those neighbours, the K polyhedra share edges with one another and form chains; no two Na share an anion; the Ca polyhedra share edges with one another and form chains; the Ta polyhedra share edges with one another and form chains; the Tl polyhedra share edges with one another and form isolated groups; no two Cu share an anion. All the bonds between cations and anions together form a three-dimensional network.

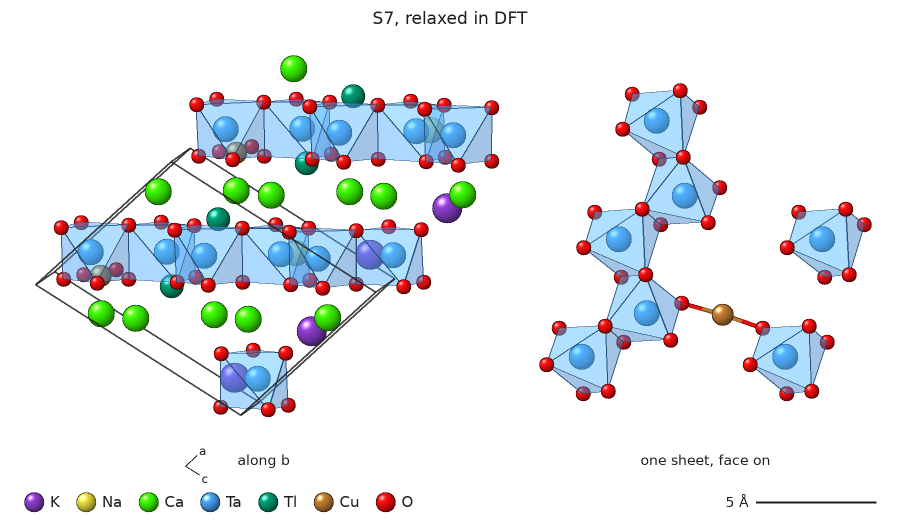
S7, relaxed in DFT, seen along b (left) and as one sheet, face on (right), with its conventional cell outlined. Polyhedra are drawn round Ta, and the bonds of K, Na, Ca and Tl are left out.

Volume 15.79 Å³/atom. Energy +10.8 meV/atom above DFT's lowest, where the learned potential had +2.3 above its own lowest of these.
On the final k-mesh, 3×3×3, the largest force is 0.023 eV/Å.
The gap is 3.38 eV, and the smallest direct one 3.42 eV.
The valence top lies at k = (-0.333, 0.333, 0.000) in the calculated cell's axes, and is 47% Cu d, 22% O p, 16% Tl s and 9% Cu s. Its inverse masses along x, y and z are 0.20, 0.05 and 0.03 per electron mass.
The conduction bottom lies at k = (0.000, 0.000, 0.333) in the calculated cell's axes, and is 20% Tl p, 17% Cu d, 16% O p, 16% Ta d and 11% K s. Its inverse masses along x, y and z are -0.05, 0.49 and 0.42 per electron mass.
The relaxation and the bands in r²SCAN+rVV10 took 6625 s on 16 CPU cores (AMD EPYC).
In our DFT code, on that code's own k-mesh, r²SCAN without rVV10 gives a gap of 3.41 eV and the hybrid with 22.5% exact exchange 4.94 eV. That share is 1/ε∞, with ε∞ = 4.44 from r²SCAN's linear response for S98, since this one's own ε∞ wasn't calculated. Adding the shift gives 4.90 eV.
The density of states per eV and atom, smeared by 0.1 eV, against the energy in eV from the valence top. An orbital's share counts only what lies in the atoms' spheres. Energies with no states are left out. Columns: total, O p, Ca d, Cu d, Ta d.
-6.0: 0.02 0.01 0.00 0.00 0.00
-5.8: 0.19 0.09 0.00 0.02 0.02
-5.6: 0.08 0.03 0.00 0.00 0.01
-5.4: 0.18 0.06 0.00 0.01 0.01
-5.2: 0.24 0.10 0.00 0.00 0.03
-5.0: 0.67 0.33 0.00 0.00 0.09
-4.8: 0.79 0.40 0.01 0.00 0.13
-4.6: 0.78 0.40 0.01 0.00 0.14
-4.4: 0.80 0.41 0.01 0.00 0.12
-4.2: 0.61 0.32 0.01 0.01 0.08
-4.0: 0.51 0.27 0.01 0.01 0.06
-3.8: 0.60 0.32 0.01 0.01 0.07
-3.6: 0.58 0.32 0.01 0.02 0.07
-3.4: 0.63 0.35 0.01 0.02 0.07
-3.2: 0.73 0.41 0.01 0.01 0.08
-3.0: 0.78 0.45 0.01 0.01 0.07
-2.8: 0.77 0.46 0.01 0.01 0.05
-2.6: 0.80 0.48 0.01 0.01 0.04
-2.4: 0.81 0.50 0.01 0.01 0.04
-2.2: 0.83 0.53 0.01 0.01 0.03
-2.0: 0.92 0.60 0.01 0.01 0.02
-1.8: 1.07 0.72 0.01 0.02 0.02
-1.6: 1.10 0.76 0.01 0.02 0.01
-1.4: 1.39 0.96 0.02 0.03 0.01
-1.2: 1.38 0.91 0.01 0.10 0.01
-1.0: 0.54 0.23 0.00 0.20 0.00
-0.8: 0.07 0.01 0.00 0.05 0.00
-0.6: 0.16 0.05 0.00 0.06 0.00
-0.4: 0.06 0.02 0.00 0.02 0.00
-0.2: 0.36 0.08 0.00 0.22 0.01
0.0: 0.33 0.07 0.00 0.17 0.01
0.2: 0.02 0.00 0.00 0.01 0.00
3.2: 0.01 0.00 0.00 0.00 0.00
3.4: 0.18 0.01 0.00 0.01 0.02
3.6: 0.23 0.02 0.00 0.01 0.03
3.8: 0.18 0.01 0.00 0.00 0.04
4.0: 0.15 0.01 0.00 0.00 0.04
4.2: 0.26 0.02 0.01 0.00 0.09
4.4: 0.45 0.05 0.01 0.00 0.20
4.6: 0.78 0.10 0.03 0.00 0.39
4.8: 0.91 0.14 0.03 0.00 0.45
5.0: 0.88 0.14 0.03 0.00 0.43
5.2: 0.65 0.10 0.03 0.00 0.31
5.4: 0.58 0.09 0.03 0.00 0.27
5.6: 0.39 0.06 0.02 0.00 0.15
5.8: 0.28 0.04 0.02 0.00 0.06
6.0: 0.28 0.03 0.02 0.00 0.05
6.2: 0.20 0.02 0.02 0.00 0.03
6.4: 0.26 0.02 0.03 0.00 0.02
6.6: 0.36 0.03 0.07 0.00 0.03
6.8: 0.49 0.04 0.14 0.00 0.05
7.0: 0.73 0.06 0.25 0.00 0.08
7.2: 0.76 0.06 0.29 0.00 0.07
7.4: 0.62 0.04 0.22 0.00 0.07
7.6: 0.53 0.03 0.19 0.00 0.06

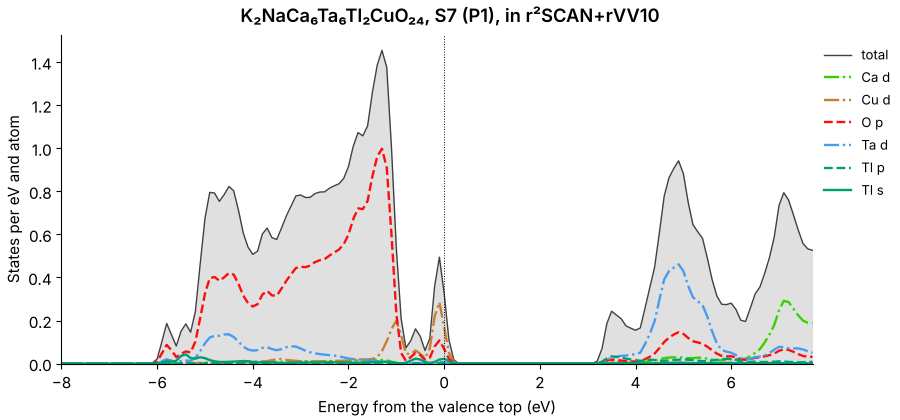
Density of states of S7, smeared by 0.1 eV. The gap on the k-mesh is 3.38 eV. The valence top has most weight on Cu d, and the conduction bottom on Tl p. No bands along a path were calculated for this cell of 42 atoms.

S804, an ordered state, has 42 atoms in the cell that was calculated.
Relaxed:
P1; a 5.566, b 8.875, c 12.636, α 86.2, β 88.3, γ 71.7
K 0.839 0.809 0.406
K 0.016 0.527 0.588
Na 0.772 0.116 0.584
Ca 0.658 0.176 0.905
Ca 0.841 0.858 0.095
Ca 0.344 0.877 0.902
Ca 0.541 0.458 0.097
Ca 0.045 0.474 0.905
Ca 0.152 0.158 0.097
Ta 0.851 0.848 0.770
Ta 0.667 0.145 0.250
Ta 0.514 0.521 0.771
Ta 0.341 0.810 0.227
Ta 0.180 0.189 0.749
Ta 0.005 0.481 0.231
Tl 0.339 0.855 0.565
Tl 0.541 0.462 0.431
Cu 0.318 0.175 0.486
O 0.000 0.024 0.775
O 0.502 0.024 0.746
O 0.496 0.979 0.218
O 0.987 0.974 0.248
O 0.592 0.124 0.397
O 0.872 0.839 0.622
O 0.706 0.159 0.086
O 0.751 0.896 0.923
O 0.687 0.677 0.804
O 0.178 0.694 0.805
O 0.175 0.642 0.193
O 0.670 0.657 0.192
O 0.354 0.756 0.373
O 0.499 0.573 0.625
O 0.249 0.878 0.071
O 0.470 0.456 0.926
O 0.325 0.362 0.750
O 0.838 0.353 0.779
O 0.814 0.315 0.249
O 0.327 0.312 0.220
O 0.969 0.507 0.375
O 0.101 0.215 0.600
O 0.968 0.439 0.073
O 0.214 0.173 0.911
K has 7 O at 2.60–3.09 Å; Na has 5 O at 2.29–2.73 Å; Ca has 6 to 8 O at 2.18–2.77 Å (uncounted ones from 2.79); Ta has 6 O at 1.85–2.09 Å; Tl has 3 or 5 O at 2.46–2.99 Å (uncounted ones from 3.03); Cu has 2 O at 1.82–1.83 Å.
By those neighbours, the K polyhedra share corners and edges with one another and form chains; no two Na share an anion; the Ca polyhedra share corners, edges and faces with one another and form sheets; the Ta polyhedra share corners with one another and form sheets; the Tl polyhedra share edges with one another and form isolated groups; no two Cu share an anion. All the bonds between cations and anions together form a three-dimensional network.
Volume 14.08 Å³/atom. Energy +30.2 meV/atom above DFT's lowest, where the learned potential had +31.2 above its own lowest of these.
On the final k-mesh, 5×3×2, the largest force is 0.040 eV/Å.
The gap is 1.47 eV, and the smallest direct one 1.64 eV.
The valence top lies at k = (0.400, 0.333, 0.000) in the calculated cell's axes, and is 40% Cu d, 28% O p, 21% Tl s, 5% Cu s and 3% Ta d. Its inverse masses along x, y and z are 0.33, 0.32 and 0.03 per electron mass.
The conduction bottom lies at k = (0.000, 0.000, 0.000) in the calculated cell's axes, and is 90% Ta d, 4% O p and 3% O d. Its inverse masses along x, y and z are 2.63, 2.59 and 0.00 per electron mass.
The relaxation and the bands in r²SCAN+rVV10 took 3836 s on 16 CPU cores (AMD EPYC).
In our DFT code, on that code's own k-mesh, r²SCAN without rVV10 gives a gap of 1.49 eV and the hybrid with 22.5% exact exchange 3.03 eV. That share is 1/ε∞, with ε∞ = 4.44 from r²SCAN's linear response for S98, since this one's own ε∞ wasn't calculated. Adding the shift gives 3.01 eV.

S98, an ordered state, has 42 atoms in the cell that was calculated.
Its relaxation, from the learned potential's structure, with the volume in Å³/atom, the pressure in GPa, the largest force in eV/Å and the energy in meV/atom above the last step's:
13.464 -0.12 0.476 +0.69
13.405 +0.27 0.027 +0.04
13.431 +0.05 0.012 0.00
Relaxed:
P1; a 6.717, b 9.801, c 9.849, α 119.5, β 90.5, γ 90.0
K 0.159 0.335 0.663
K 0.929 0.019 0.016
Na 0.176 0.313 0.979
Ca 0.662 0.338 0.661
Ca 0.427 0.000 0.997
Ca 0.915 0.656 0.989
Ca 0.166 0.674 0.679
Ca 0.914 0.020 0.669
Ca 0.168 0.014 0.326
Ta 0.408 0.018 0.686
Ta 0.672 0.669 0.693
Ta 0.678 0.018 0.340
Ta 0.436 0.304 0.326
Ta 0.409 0.671 0.984
Ta 0.674 0.311 0.971
Tl 0.293 0.651 0.315
Tl 0.767 0.643 0.341
Cu 0.027 0.390 0.289
O 0.439 0.553 0.753
O 0.448 0.247 0.791
O 0.449 0.196 0.453
O 0.210 0.560 0.022
O 0.871 0.288 0.822
O 0.879 0.551 0.726
O 0.206 0.980 0.537
O 0.218 0.451 0.444
O 0.878 0.157 0.471
O 0.873 0.777 0.647
O 0.879 0.871 0.224
O 0.878 0.341 0.116
O 0.616 0.482 0.483
O 0.618 0.975 0.518
O 0.623 0.531 0.005
O 0.476 0.344 0.147
O 0.455 0.852 0.199
O 0.458 0.803 0.665
O 0.206 0.042 0.833
O 0.646 0.789 0.923
O 0.646 0.080 0.865
O 0.205 0.792 0.950
O 0.641 0.125 0.215
O 0.228 0.157 0.206
K has 8 or 9 O at 2.59–3.13 Å; Na has 6 O at 2.26–2.52 Å; Ca has 6 or 7 O at 2.25–2.76 Å; Ta has 6 O at 1.87–2.22 Å; Tl has 5 or 7 O at 2.63–3.24 Å (uncounted ones from 3.19); Cu has 2 O at 1.82–1.84 Å.
By those neighbours, no two K share an anion; no two Na share an anion; the Ca polyhedra share corners and edges with one another and form a three-dimensional network; the Ta polyhedra share corners and edges with one another and form sheets; the Tl polyhedra share corners with one another and form isolated groups; no two Cu share an anion. All the bonds between cations and anions together form a three-dimensional network.

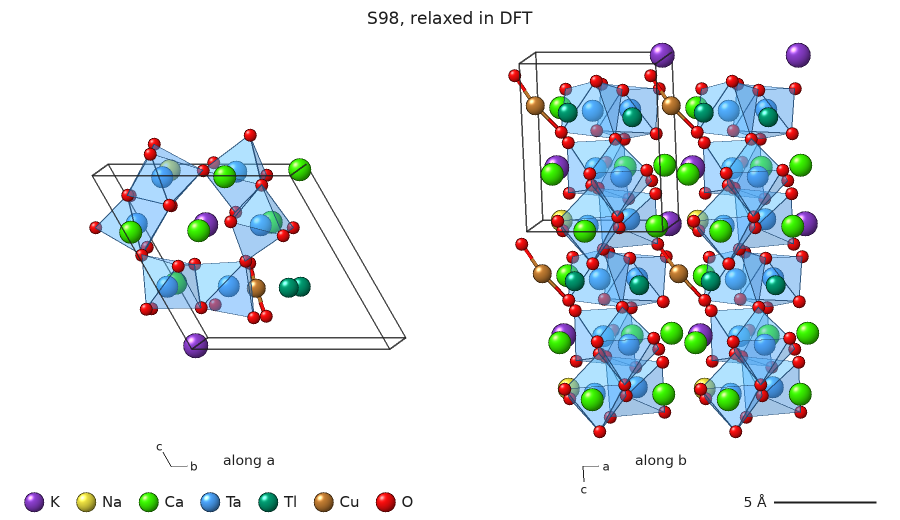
S98, relaxed in DFT, seen along a (left) and along b (right), with its conventional cell outlined. Polyhedra are drawn round Ta, and the bonds of K, Na, Ca and Tl are left out.

Volume 13.43 Å³/atom. Energy 0.0 meV/atom above DFT's lowest, where the learned potential had +8.5 above its own lowest of these.
On the final k-mesh, 4×3×3, the largest force is 0.048 eV/Å.
The gap is 1.56 eV, and the smallest direct one 1.78 eV.
The valence top lies at k = (0.500, 0.333, 0.000) in the calculated cell's axes, and is 57% Cu d, 23% O p, 8% Cu s and 6% Tl s. Its inverse masses along x, y and z are 0.32, 0.09 and 0.03 per electron mass.
The conduction bottom lies at k = (0.000, 0.000, 0.333) in the calculated cell's axes, and is 46% Tl p, 22% O p, 22% Cu d and 5% Ta d. Its inverse masses along x, y and z are 3.91, 0.08 and 0.07 per electron mass.
The relaxation and the bands in r²SCAN+rVV10 took 4847 s on 16 CPU cores (AMD EPYC).
In our DFT code, on that code's own k-mesh, r²SCAN without rVV10 gives a gap of 1.60 eV and the hybrid with 22.5% exact exchange 2.92 eV. That share is 1/ε∞, with ε∞ = 4.44 from r²SCAN's linear response for this state. Adding the shift gives 2.88 eV.
The bands nearest the valence top, in eV from it:
Γ: -1.49 -1.44 -1.35 -1.09 -0.91 -0.58 -0.39 -0.23 1.58 3.18 3.28 3.35 3.40 3.51 3.60 3.70
X: -1.49 -1.47 -1.32 -1.09 -0.94 -0.58 -0.40 -0.26 1.58 2.96 3.14 3.35 3.44 3.49 3.61 3.72
Y: -1.51 -1.48 -1.32 -1.09 -1.03 -0.59 -0.38 -0.01 3.14 3.25 3.36 3.42 3.45 3.66 3.95 3.98
Z: -1.52 -1.50 -1.40 -1.10 -0.90 -0.57 -0.41 -0.22 1.55 3.06 3.13 3.22 3.36 3.44 3.75 3.78
R_2: -1.51 -1.44 -1.43 -1.08 -1.02 -0.59 -0.37 0.00 3.01 3.18 3.26 3.41 3.67 3.78 3.85 3.97
T_2: -1.53 -1.50 -1.35 -1.10 -1.04 -0.59 -0.38 -0.03 3.02 3.12 3.33 3.44 3.72 3.77 3.83 3.92
U_2: -1.54 -1.46 -1.33 -1.09 -0.94 -0.58 -0.41 -0.26 1.57 3.04 3.15 3.29 3.32 3.57 3.59 3.76
V_2: -1.52 -1.50 -1.43 -1.07 -1.01 -0.59 -0.38 0.01 2.94 3.22 3.26 3.49 3.59 3.71 3.85 3.95
0.2 of the way from Γ to X: -1.49 -1.45 -1.34 -1.09 -0.91 -0.58 -0.39 -0.23 1.58 3.15 3.26 3.35 3.42 3.53 3.58 3.71
0.4 of the way from Γ to X: -1.49 -1.46 -1.34 -1.09 -0.92 -0.58 -0.40 -0.24 1.58 3.09 3.22 3.34 3.44 3.54 3.58 3.71
0.6 of the way from Γ to X: -1.49 -1.47 -1.33 -1.09 -0.93 -0.58 -0.40 -0.25 1.58 3.03 3.18 3.34 3.46 3.51 3.61 3.72
0.8 of the way from Γ to X: -1.49 -1.47 -1.32 -1.09 -0.93 -0.58 -0.40 -0.26 1.58 2.98 3.15 3.34 3.45 3.49 3.62 3.72
0.2 of the way from Y to Γ: -1.52 -1.48 -1.32 -1.09 -1.02 -0.59 -0.38 -0.02 3.05 3.23 3.35 3.42 3.45 3.59 3.85 3.93
0.4 of the way from Y to Γ: -1.52 -1.48 -1.33 -1.08 -1.01 -0.59 -0.38 -0.05 2.61 3.21 3.32 3.39 3.42 3.51 3.71 3.86
0.6 of the way from Y to Γ: -1.51 -1.47 -1.34 -1.08 -0.98 -0.59 -0.39 -0.11 2.08 3.20 3.29 3.37 3.42 3.51 3.64 3.78
0.8 of the way from Y to Γ: -1.50 -1.45 -1.35 -1.09 -0.94 -0.58 -0.39 -0.18 1.71 3.18 3.28 3.36 3.41 3.51 3.61 3.73
0.2 of the way from Γ to Z: -1.49 -1.46 -1.35 -1.09 -0.91 -0.58 -0.39 -0.23 1.58 3.17 3.25 3.33 3.42 3.51 3.60 3.72
0.4 of the way from Γ to Z: -1.50 -1.48 -1.37 -1.09 -0.91 -0.58 -0.40 -0.22 1.57 3.14 3.21 3.29 3.43 3.49 3.63 3.75
0.6 of the way from Γ to Z: -1.52 -1.49 -1.38 -1.10 -0.91 -0.58 -0.40 -0.22 1.56 3.10 3.17 3.25 3.40 3.47 3.69 3.77
0.8 of the way from Γ to Z: -1.52 -1.49 -1.39 -1.10 -0.90 -0.57 -0.41 -0.22 1.55 3.07 3.14 3.23 3.37 3.45 3.74 3.79
0.2 of the way from R_2 to Γ: -1.51 -1.45 -1.43 -1.08 -1.02 -0.59 -0.38 -0.01 2.94 3.18 3.26 3.39 3.56 3.75 3.78 3.91
0.4 of the way from R_2 to Γ: -1.51 -1.47 -1.42 -1.08 -1.01 -0.59 -0.38 -0.05 2.58 3.18 3.25 3.29 3.44 3.69 3.72 3.80
0.6 of the way from R_2 to Γ: -1.52 -1.47 -1.39 -1.08 -0.99 -0.59 -0.39 -0.11 2.08 3.18 3.24 3.30 3.42 3.62 3.64 3.73
0.8 of the way from R_2 to Γ: -1.51 -1.45 -1.35 -1.09 -0.94 -0.58 -0.39 -0.19 1.71 3.18 3.27 3.33 3.41 3.54 3.61 3.71
0.2 of the way from Γ to T_2: -1.50 -1.45 -1.35 -1.09 -0.94 -0.58 -0.39 -0.19 1.71 3.17 3.28 3.34 3.43 3.51 3.61 3.71
0.4 of the way from Γ to T_2: -1.52 -1.48 -1.37 -1.09 -0.98 -0.59 -0.39 -0.11 2.07 3.14 3.27 3.34 3.44 3.55 3.65 3.73
0.6 of the way from Γ to T_2: -1.53 -1.51 -1.38 -1.09 -1.01 -0.59 -0.38 -0.06 2.60 3.10 3.23 3.42 3.46 3.63 3.70 3.79
0.8 of the way from Γ to T_2: -1.53 -1.50 -1.36 -1.09 -1.03 -0.59 -0.38 -0.04 2.98 3.10 3.27 3.45 3.62 3.70 3.77 3.86
0.2 of the way from U_2 to Γ: -1.53 -1.46 -1.33 -1.09 -0.93 -0.58 -0.40 -0.25 1.57 3.06 3.16 3.28 3.33 3.56 3.61 3.74
0.4 of the way from U_2 to Γ: -1.52 -1.47 -1.34 -1.09 -0.93 -0.58 -0.40 -0.25 1.57 3.09 3.19 3.28 3.35 3.55 3.64 3.71
0.6 of the way from U_2 to Γ: -1.51 -1.47 -1.34 -1.09 -0.92 -0.58 -0.40 -0.24 1.58 3.14 3.23 3.29 3.37 3.55 3.63 3.71
0.8 of the way from U_2 to Γ: -1.49 -1.45 -1.35 -1.09 -0.91 -0.58 -0.39 -0.23 1.58 3.17 3.27 3.33 3.40 3.53 3.60 3.70
0.2 of the way from Γ to V_2: -1.50 -1.44 -1.34 -1.09 -0.93 -0.58 -0.39 -0.19 1.71 3.16 3.28 3.35 3.42 3.52 3.61 3.72
0.4 of the way from Γ to V_2: -1.50 -1.46 -1.34 -1.08 -0.97 -0.59 -0.39 -0.12 2.06 3.11 3.28 3.34 3.46 3.55 3.64 3.77
0.6 of the way from Γ to V_2: -1.52 -1.49 -1.37 -1.07 -1.00 -0.59 -0.39 -0.05 2.56 3.09 3.26 3.37 3.50 3.63 3.69 3.84
0.8 of the way from Γ to V_2: -1.53 -1.50 -1.41 -1.07 -1.01 -0.59 -0.38 -0.01 2.90 3.17 3.25 3.44 3.55 3.71 3.83 3.87
The density of states per eV and atom, smeared by 0.1 eV, against the energy in eV from the valence top. An orbital's share counts only what lies in the atoms' spheres. Energies with no states are left out. Columns: total, O p, K d, Ca d, Cu d, Ta d.
-7.0: 0.01 0.00 0.00 0.00 0.00 0.00
-6.8: 0.10 0.02 0.00 0.00 0.00 0.00
-6.6: 0.07 0.01 0.00 0.00 0.00 0.00
-6.4: 0.06 0.01 0.00 0.00 0.00 0.00
-6.2: 0.06 0.02 0.00 0.00 0.00 0.01
-6.0: 0.18 0.08 0.00 0.00 0.01 0.03
-5.8: 0.34 0.17 0.00 0.00 0.01 0.05
-5.6: 0.75 0.39 0.00 0.00 0.00 0.13
-5.4: 0.67 0.35 0.00 0.00 0.01 0.11
-5.2: 0.63 0.31 0.00 0.00 0.00 0.09
-5.0: 0.63 0.31 0.00 0.00 0.00 0.09
-4.8: 0.61 0.32 0.00 0.00 0.01 0.08
-4.6: 0.68 0.36 0.00 0.01 0.01 0.09
-4.4: 0.65 0.34 0.00 0.01 0.01 0.08
-4.2: 0.58 0.31 0.00 0.01 0.01 0.07
-4.0: 0.67 0.37 0.00 0.01 0.01 0.06
-3.8: 0.77 0.43 0.00 0.01 0.01 0.06
-3.6: 0.71 0.41 0.00 0.01 0.01 0.05
-3.4: 0.74 0.44 0.00 0.01 0.01 0.05
-3.2: 0.71 0.43 0.00 0.01 0.01 0.04
-3.0: 0.70 0.43 0.00 0.01 0.01 0.03
-2.8: 0.72 0.45 0.00 0.01 0.02 0.02
-2.6: 0.93 0.60 0.00 0.01 0.02 0.02
-2.4: 0.98 0.65 0.00 0.01 0.02 0.02
-2.2: 1.00 0.68 0.00 0.02 0.02 0.02
-2.0: 1.12 0.77 0.00 0.02 0.02 0.02
-1.8: 1.15 0.81 0.00 0.02 0.02 0.01
-1.6: 0.89 0.62 0.00 0.01 0.02 0.01
-1.4: 0.47 0.31 0.00 0.00 0.02 0.00
-1.2: 0.17 0.04 0.00 0.00 0.10 0.00
-1.0: 0.31 0.04 0.00 0.00 0.23 0.00
-0.8: 0.06 0.01 0.00 0.00 0.04 0.00
-0.6: 0.21 0.04 0.00 0.00 0.14 0.00
-0.4: 0.24 0.05 0.00 0.00 0.15 0.00
-0.2: 0.13 0.03 0.00 0.00 0.06 0.00
0.0: 0.12 0.02 0.00 0.00 0.06 0.00
0.2: 0.01 0.00 0.00 0.00 0.00 0.00
1.4: 0.01 0.00 0.00 0.00 0.00 0.00
1.6: 0.05 0.01 0.00 0.00 0.01 0.00
2.2: 0.05 0.00 0.00 0.00 0.00 0.00
2.4: 0.06 0.01 0.00 0.00 0.00 0.00
2.8: 0.01 0.00 0.00 0.00 0.00 0.01
3.0: 0.17 0.02 0.00 0.01 0.00 0.09
3.2: 0.40 0.04 0.00 0.01 0.00 0.23
3.4: 0.37 0.04 0.00 0.01 0.00 0.20
3.6: 0.37 0.05 0.00 0.01 0.00 0.20
3.8: 0.45 0.06 0.00 0.01 0.01 0.22
4.0: 0.63 0.09 0.00 0.02 0.01 0.30
4.2: 0.54 0.09 0.00 0.01 0.00 0.26
4.4: 0.50 0.08 0.00 0.01 0.00 0.25
4.6: 0.59 0.10 0.00 0.02 0.00 0.29
4.8: 0.61 0.11 0.00 0.02 0.00 0.30
5.0: 0.35 0.06 0.00 0.01 0.00 0.15
5.2: 0.23 0.04 0.00 0.02 0.00 0.05
5.4: 0.11 0.01 0.00 0.01 0.00 0.02
5.6: 0.04 0.00 0.00 0.00 0.00 0.00
5.8: 0.11 0.01 0.00 0.03 0.00 0.01
6.0: 0.35 0.03 0.01 0.11 0.00 0.04
6.2: 0.35 0.02 0.01 0.13 0.00 0.04
6.4: 0.54 0.04 0.01 0.21 0.00 0.06
6.6: 0.52 0.04 0.01 0.22 0.00 0.05
6.8: 0.61 0.04 0.01 0.27 0.00 0.06
7.0: 0.76 0.05 0.01 0.35 0.00 0.09
7.2: 0.72 0.05 0.01 0.33 0.00 0.09
7.4: 0.66 0.05 0.01 0.30 0.00 0.08
7.6: 0.60 0.04 0.01 0.26 0.00 0.08
7.8: 0.64 0.04 0.01 0.28 0.00 0.09
8.0: 0.66 0.05 0.01 0.28 0.00 0.09
8.2: 0.67 0.05 0.01 0.31 0.00 0.08
8.4: 0.70 0.06 0.02 0.32 0.00 0.08
8.6: 0.66 0.06 0.02 0.30 0.00 0.08
8.8: 0.55 0.06 0.02 0.22 0.00 0.07
9.0: 0.60 0.07 0.04 0.23 0.00 0.08
9.2: 0.63 0.07 0.06 0.21 0.00 0.08
9.4: 0.58 0.07 0.08 0.16 0.00 0.08
9.6: 0.55 0.07 0.08 0.12 0.00 0.08
9.8: 0.55 0.07 0.09 0.11 0.00 0.08
10.0: 0.54 0.07 0.09 0.09 0.00 0.09
10.2: 0.43 0.06 0.08 0.06 0.00 0.07
10.4: 0.37 0.05 0.07 0.04 0.00 0.05
10.6: 0.33 0.04 0.07 0.03 0.00 0.03
10.8: 0.41 0.05 0.10 0.04 0.00 0.04
11.0: 0.46 0.06 0.11 0.04 0.00 0.05
11.2: 0.41 0.06 0.10 0.03 0.00 0.04
11.4: 0.35 0.05 0.08 0.03 0.00 0.03

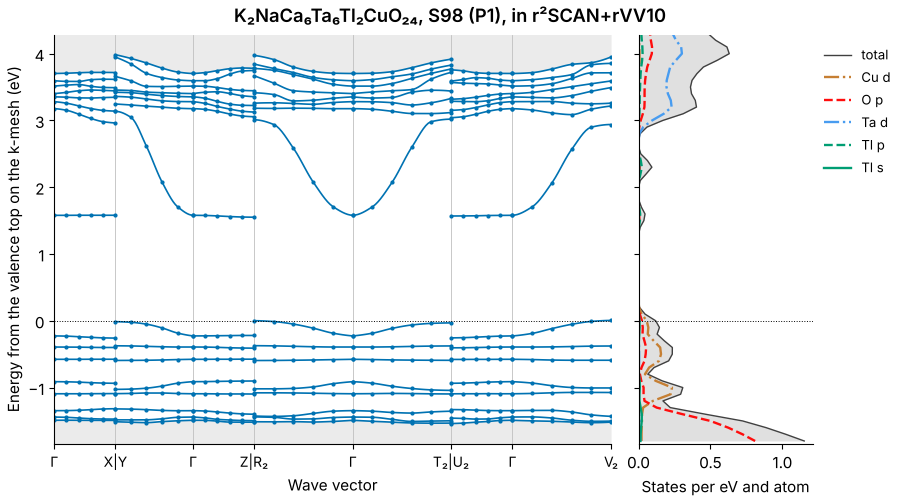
Bands and density of states of S98, in its cell of 42 atoms. The gap is 1.56 eV and indirect. The valence top lies at k = (0.50, 0.33, 0.00) in the calculated cell's axes with most weight on Cu d, and the conduction bottom at k = (0.00, 0.00, 0.33) in the calculated cell's axes with most on Tl p. Dots are calculated levels and lines join them in order of energy; only 16 bands round the valence top were kept, and any others lie in the grey areas.
